# The electronic structure of RbMg2Tl4HgI10, state by state (part 2 of 2)

The nominal charges in RbMg2Tl4HgI10 are Rb +1, Mg +2, Tl +1, Hg +1 and I -1. A search with a learned interatomic potential found its low states, of which a few were chosen to stand for the rest. The states were relaxed in DFT (VASP 6.6.1, r²SCAN+rVV10, PAW, a cutoff of 600 eV, no spin-orbit coupling and no U), keeping their symmetry. They were picked by the potential's energies, as the lowest states of the close polymorphs and of some unlike ones, with samples of the orderings, so some low states are left out. The relaxations used a coarser k-mesh than the final energies and bands. A structure is given by its space group, its conventional cell in Å and degrees, and one atom of each site, with its Wyckoff position and fractional coordinates. Wave vectors and meshes refer to the primitive cell that was calculated, which isn't always the one printed. An atom's neighbours are those within 1.2 times the distance of its nearest, with each distance scaled by the two atoms' covalent radii, and any within the sum of those radii.

F2-2, an ordered state, assigned to no polymorph, has 36 atoms in the cell that was calculated.
Relaxed:
P1; a 4.442, b 13.585, c 22.815, α 90.1, β 90.9, γ 90.6
Rb 0.996 0.570 0.690
Rb 0.018 0.397 0.481
Mg 0.491 0.730 0.862
Mg 0.440 0.233 0.667
Mg 0.508 0.264 0.153
Mg 0.533 0.768 0.357
Tl 0.002 0.876 0.032
Tl 0.994 0.122 0.988
Tl 0.024 0.083 0.394
Tl 0.021 0.446 0.313
Tl 0.012 0.932 0.196
Tl 0.003 0.577 0.107
Tl 0.986 0.059 0.829
Tl 0.995 0.420 0.909
Hg 0.092 0.950 0.617
Hg 0.108 0.646 0.537
I 0.520 0.272 0.384
I 0.507 0.765 0.119
I 0.608 0.821 0.595
I 0.488 0.232 0.894
I 0.021 0.707 0.277
I 0.523 0.964 0.304
I 0.512 0.462 0.197
I 0.013 0.207 0.228
I 0.960 0.287 0.739
I 0.471 0.036 0.712
I 0.491 0.535 0.815
I 0.988 0.793 0.784
I 0.049 0.835 0.436
I 0.534 0.577 0.412
I 0.503 0.072 0.099
I 0.004 0.328 0.064
I 0.051 0.145 0.569
I 0.506 0.409 0.604
I 0.492 0.923 0.915
I 0.994 0.671 0.948
Rb has 6 or 7 I at 3.52–4.01 Å; Mg has 5 or 6 I at 2.80–3.14 Å; Tl has 5 to 8 I at 3.28–3.90 Å; Hg has 4 or 6 I at 2.79–3.99 Å (uncounted ones from 3.74).
By those neighbours, the Rb polyhedra share corners, edges and faces with one another and form chains; the Mg polyhedra share corners and edges with one another and form chains; the Tl polyhedra share corners, edges and faces with one another and form sheets; the Hg polyhedra share corners and edges with one another and form chains. All the bonds between cations and anions together form a three-dimensional network.
Volume 38.23 Å³/atom. Energy +33.4 meV/atom above DFT's lowest, where the learned potential had +26.3 above its own lowest of these.
On the final k-mesh, 5×2×1, the largest force is 0.023 eV/Å.
The gap is 1.28 eV, and the smallest direct one 1.32 eV.
The valence top lies at k = (0.000, 0.000, 0.000) in the calculated cell's axes, and is, by the weights at the k-mesh's own edge, 65% I p and 32% Tl s. Its inverse masses along x, y and z are 1.85, 1.00 and -0.06 per electron mass.
The conduction bottom lies at k = (0.000, 0.500, 0.000) in the calculated cell's axes, and is, by the weights at the k-mesh's own edge, 44% I p, 40% Hg s and 6% I s. Its inverse masses along x, y and z are 0.95, 0.49 and -0.02 per electron mass.
The relaxation and the bands in r²SCAN+rVV10 took 11810 s on 60 CPU cores (Intel(R) Xeon(R) Processor).
In our DFT code, on that code's own k-mesh, r²SCAN without rVV10 gives a gap of 1.30 eV and the hybrid with 21.0% exact exchange 2.30 eV. That share is 1/ε∞, with ε∞ = 4.75 from r²SCAN's linear response for F1-1, since this one's own ε∞ wasn't calculated. Adding the shift gives 2.28 eV.

F3-1, one ordering of polymorph F3, has 36 atoms in the cell that was calculated.
Its relaxation, from the learned potential's structure, with the volume in Å³/atom, the pressure in GPa, the largest force in eV/Å and the energy in meV/atom above the last step's:
37.911 +0.67 0.182 +2.77
38.673 +0.34 0.186 +1.30
39.008 +0.01 0.017 0.00
Relaxed:
P1; a 10.553, b 10.570, c 12.930, α 89.8, β 89.5, γ 76.8
Rb 0.740 0.241 0.508
Rb 0.250 0.723 0.510
Mg 0.991 0.989 0.771
Mg 0.994 0.986 0.259
Mg 0.495 0.480 0.784
Mg 0.444 0.430 0.153
Tl 0.597 0.864 0.281
Tl 0.383 0.085 0.750
Tl 0.876 0.586 0.284
Tl 0.098 0.374 0.751
Tl 0.775 0.225 0.019
Tl 0.733 0.722 0.606
Tl 0.741 0.737 0.899
Tl 0.251 0.231 0.392
Hg 0.314 0.818 0.018
Hg 0.149 0.668 0.015
I 0.093 0.102 0.930
I 0.558 0.208 0.252
I 0.435 0.742 0.763
I 0.892 0.882 0.425
I 0.000 0.480 0.514
I 0.992 0.497 0.011
I 0.499 0.993 0.516
I 0.487 0.971 0.015
I 0.257 0.923 0.271
I 0.725 0.050 0.778
I 0.228 0.535 0.263
I 0.760 0.425 0.774
I 0.940 0.250 0.256
I 0.394 0.378 0.619
I 0.611 0.579 0.099
I 0.048 0.725 0.759
I 0.392 0.360 0.945
I 0.597 0.585 0.425
I 0.875 0.893 0.099
I 0.097 0.087 0.603
Rb has 10 I at 3.75–4.30 Å; Mg has 4 I at 2.70–2.87 Å; Tl has 7 to 9 I at 3.26–4.08 Å (uncounted ones from 4.11); Hg has 1 I at 2.71–2.73 Å.
By those neighbours, the Rb polyhedra share corners and edges with one another and form sheets; the Mg polyhedra share corners with one another and form isolated groups; the Tl polyhedra share corners, edges and faces with one another and form a three-dimensional network; no two Hg share an anion. All the bonds between cations and anions together form a three-dimensional network.

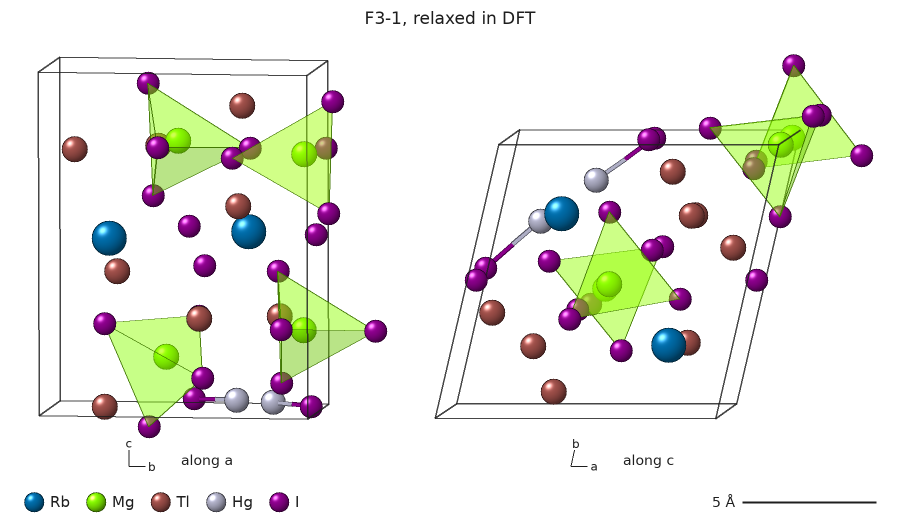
F3-1, relaxed in DFT, seen along a (left) and along c (right), with its conventional cell outlined. Polyhedra are drawn round Mg, and the bonds of Rb and Tl are left out.

Volume 39.01 Å³/atom. Energy +5.6 meV/atom above DFT's lowest, where the learned potential had +4.7 above its own lowest of these.
On the final k-mesh, 3×3×2, the largest force is 0.078 eV/Å.
The gap is 2.56 eV, and the smallest direct one 2.59 eV.
The valence top lies at k = (0.000, 0.000, 0.000) in the calculated cell's axes, and is, by the weights at the k-mesh's own edge, 75% I p and 22% Tl s. Its inverse masses along x, y and z are 0.50, 0.40 and 0.73 per electron mass.
The conduction bottom lies at k = (-0.333, 0.333, 0.000) in the calculated cell's axes, and is, by the weights at the k-mesh's own edge, 43% Hg s, 32% I p, 8% Hg d, 6% Tl p and 5% I s. Its inverse masses along x, y and z are 1.68, 1.21 and 0.08 per electron mass.
The relaxation and the bands in r²SCAN+rVV10 took 95.55 CPU core-hours.
In our DFT code, on that code's own k-mesh, r²SCAN without rVV10 gives a gap of 2.47 eV and the hybrid with 21.0% exact exchange 3.60 eV. That share is 1/ε∞, with ε∞ = 4.75 from r²SCAN's linear response for F1-1, since this one's own ε∞ wasn't calculated. Adding the shift gives 3.70 eV.
The density of states per eV and atom, smeared by 0.1 eV, against the energy in eV from the valence top. An orbital's share counts only what lies in the atoms' spheres. Energies with no states are left out. Columns: total, I p, Hg d, Tl s, Tl p.
-7.4: 0.06 0.00 0.04 0.00 0.00
-7.2: 0.21 0.01 0.15 0.00 0.00
-7.0: 0.01 0.00 0.01 0.00 0.00
-6.6: 0.03 0.00 0.03 0.00 0.00
-6.4: 0.43 0.00 0.36 0.00 0.00
-6.2: 0.10 0.00 0.09 0.00 0.00
-6.0: 0.01 0.00 0.01 0.00 0.00
-5.8: 0.36 0.00 0.31 0.00 0.00
-5.6: 0.56 0.00 0.49 0.00 0.00
-5.4: 0.74 0.02 0.62 0.01 0.00
-5.2: 0.33 0.01 0.22 0.03 0.00
-5.0: 0.38 0.03 0.01 0.16 0.00
-4.8: 0.43 0.03 0.01 0.19 0.00
-4.6: 0.48 0.04 0.01 0.21 0.00
-4.4: 0.45 0.04 0.01 0.20 0.00
-4.2: 0.38 0.04 0.01 0.16 0.00
-4.0: 0.26 0.03 0.02 0.04 0.00
-3.8: 0.05 0.01 0.00 0.01 0.00
-3.6: 0.09 0.03 0.00 0.00 0.00
-3.4: 0.34 0.11 0.00 0.01 0.00
-3.2: 0.45 0.15 0.00 0.01 0.00
-3.0: 0.38 0.13 0.00 0.02 0.00
-2.8: 0.14 0.05 0.00 0.01 0.00
-2.6: 0.33 0.13 0.00 0.00 0.00
-2.4: 0.80 0.33 0.00 0.01 0.01
-2.2: 1.06 0.44 0.00 0.01 0.02
-2.0: 1.08 0.46 0.00 0.01 0.01
-1.8: 1.05 0.46 0.00 0.02 0.01
-1.6: 1.06 0.48 0.00 0.02 0.01
-1.4: 1.28 0.60 0.00 0.03 0.01
-1.2: 1.34 0.64 0.01 0.04 0.01
-1.0: 1.36 0.66 0.01 0.04 0.01
-0.8: 1.34 0.66 0.01 0.04 0.01
-0.6: 1.41 0.72 0.01 0.04 0.01
-0.4: 1.46 0.76 0.01 0.04 0.01
-0.2: 1.22 0.61 0.00 0.08 0.01
0.0: 0.45 0.21 0.00 0.04 0.00
0.2: 0.02 0.01 0.00 0.00 0.00
2.4: 0.02 0.00 0.00 0.00 0.00
2.6: 0.11 0.02 0.01 0.00 0.00
2.8: 0.14 0.03 0.01 0.00 0.00
3.0: 0.03 0.00 0.00 0.00 0.00
3.2: 0.08 0.00 0.00 0.00 0.02
3.4: 0.28 0.02 0.00 0.00 0.06
3.6: 0.42 0.03 0.00 0.00 0.09
3.8: 0.52 0.03 0.00 0.00 0.10
4.0: 0.66 0.04 0.00 0.00 0.13
4.2: 0.76 0.05 0.00 0.00 0.16
4.4: 0.67 0.05 0.00 0.00 0.13
4.6: 0.79 0.06 0.00 0.00 0.16
4.8: 0.87 0.07 0.00 0.00 0.17
5.0: 0.63 0.06 0.00 0.00 0.12
5.2: 0.59 0.05 0.00 0.00 0.10
5.4: 0.59 0.05 0.00 0.00 0.09
5.6: 0.63 0.05 0.00 0.00 0.08
5.8: 0.65 0.06 0.00 0.00 0.07
6.0: 0.72 0.06 0.00 0.00 0.07

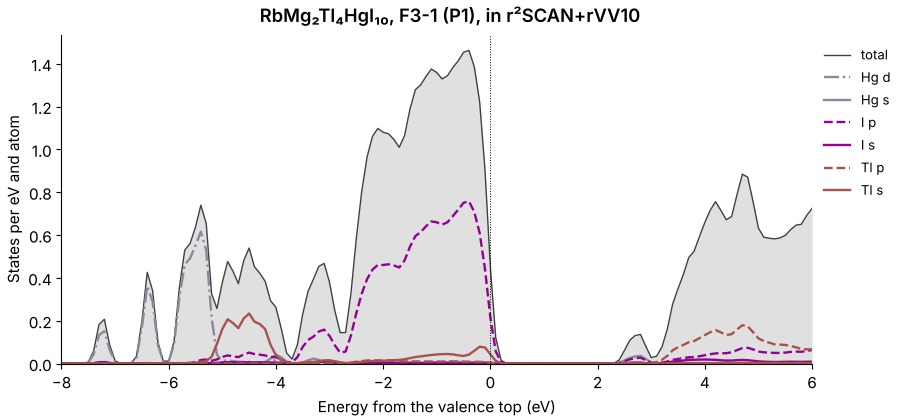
Density of states of F3-1, smeared by 0.1 eV. The gap on the k-mesh is 2.56 eV. The valence top has most weight on I p, and the conduction bottom on Hg s. No bands along a path were calculated for this cell of 36 atoms.

F3-28, an ordering of polymorph F3, has 36 atoms in the cell that was calculated.
Relaxed:
P1; a 10.625, b 10.631, c 12.903, α 90.1, β 90.3, γ 103.8
Rb 0.743 0.265 0.102
Rb 0.251 0.765 0.608
Mg 0.986 0.015 0.235
Mg 0.988 0.013 0.733
Mg 0.497 0.526 0.217
Mg 0.446 0.569 0.843
Tl 0.766 0.718 0.500
Tl 0.290 0.252 0.494
Tl 0.597 0.131 0.722
Tl 0.381 0.916 0.248
Tl 0.883 0.408 0.719
Tl 0.099 0.627 0.248
Tl 0.770 0.781 0.985
Tl 0.731 0.279 0.395
Hg 0.307 0.181 0.983
Hg 0.150 0.335 0.987
I 0.085 0.902 0.074
I 0.563 0.790 0.743
I 0.435 0.263 0.236
I 0.883 0.117 0.571
I 0.983 0.527 0.485
I 0.002 0.512 0.985
I 0.484 0.030 0.482
I 0.475 0.025 0.981
I 0.251 0.079 0.728
I 0.721 0.953 0.227
I 0.231 0.456 0.732
I 0.760 0.583 0.226
I 0.935 0.750 0.745
I 0.394 0.627 0.381
I 0.612 0.422 0.896
I 0.050 0.279 0.247
I 0.397 0.639 0.051
I 0.595 0.417 0.576
I 0.875 0.109 0.896
I 0.093 0.913 0.399
Rb has 8 I at 3.58–3.77 Å; Mg has 4 I at 2.71–2.88 Å; Tl has 6 to 8 I at 3.28–4.15 Å (uncounted ones from 4.05); Hg has 1 I at 2.72–2.73 Å.
By those neighbours, no two Rb share an anion; the Mg polyhedra share corners with one another and form isolated groups; the Tl polyhedra share corners, edges and faces with one another and form a three-dimensional network; no two Hg share an anion. All the bonds between cations and anions together form a three-dimensional network.
Volume 39.32 Å³/atom. Energy +13.6 meV/atom above DFT's lowest, where the learned potential had +12.1 above its own lowest of these.
On the final k-mesh, 3×3×2, the largest force is 0.063 eV/Å.
The gap is 2.63 eV, and direct.
The valence top lies at k = (-0.333, 0.333, 0.000) in the calculated cell's axes, and is, by the weights at the k-mesh's own edge, 78% I p and 18% Tl s. Its inverse masses along x, y and z are 0.18, 0.10 and -0.17 per electron mass.
The conduction bottom lies at k = (-0.333, 0.333, 0.000) in the calculated cell's axes, and is, by the weights at the k-mesh's own edge, 43% Hg s, 32% I p, 9% Hg d, 6% Tl p and 5% I s. Its inverse masses along x, y and z are 1.79, 1.15 and 0.24 per electron mass.
The relaxation and the bands in r²SCAN+rVV10 took 8722 s on 60 CPU cores (Intel(R) Xeon(R) Processor).
In our DFT code, on that code's own k-mesh, r²SCAN without rVV10 gives a gap of 2.52 eV and the hybrid with 21.0% exact exchange 3.65 eV. That share is 1/ε∞, with ε∞ = 4.75 from r²SCAN's linear response for F1-1, since this one's own ε∞ wasn't calculated. Adding the shift gives 3.76 eV.

F3-3, an ordering of polymorph F3, has 36 atoms in the cell that was calculated.
Its relaxation, from the learned potential's structure, with the volume in Å³/atom, the pressure in GPa, the largest force in eV/Å and the energy in meV/atom above the last step's:
37.977 +0.67 0.166 +2.82
38.741 +0.36 0.168 +1.44
39.098 -0.01 0.045 +0.08
39.146 0.00 0.016 0.00
Relaxed:
P1; a 10.575, b 10.603, c 12.910, α 89.8, β 89.7, γ 76.8
Rb 0.739 0.242 0.509
Rb 0.247 0.238 0.394
Mg 0.992 0.983 0.772
Mg 0.993 0.983 0.260
Mg 0.492 0.481 0.786
Mg 0.442 0.436 0.156
Tl 0.289 0.749 0.504
Tl 0.600 0.865 0.278
Tl 0.382 0.086 0.753
Tl 0.879 0.586 0.284
Tl 0.095 0.374 0.752
Tl 0.770 0.222 0.018
Tl 0.736 0.719 0.609
Tl 0.743 0.734 0.898
Hg 0.312 0.817 0.016
Hg 0.149 0.668 0.013
I 0.091 0.100 0.930
I 0.557 0.211 0.250
I 0.437 0.743 0.763
I 0.891 0.879 0.425
I 0.983 0.474 0.517
I 0.993 0.495 0.013
I 0.495 0.983 0.518
I 0.487 0.970 0.014
I 0.257 0.924 0.269
I 0.726 0.045 0.775
I 0.229 0.548 0.267
I 0.756 0.422 0.778
I 0.934 0.247 0.253
I 0.389 0.381 0.620
I 0.612 0.579 0.099
I 0.050 0.721 0.756
I 0.390 0.363 0.948
I 0.591 0.589 0.424
I 0.875 0.890 0.099
I 0.097 0.083 0.605
Rb has 8 or 10 I at 3.63–4.18 Å; Mg has 4 I at 2.70–2.88 Å; Tl has 7 to 9 I at 3.30–4.14 Å (uncounted ones from 4.00); Hg has 1 I at 2.72–2.73 Å.
By those neighbours, the Rb polyhedra share faces with one another and form chains; the Mg polyhedra share corners with one another and form isolated groups; the Tl polyhedra share corners, edges and faces with one another and form a three-dimensional network; no two Hg share an anion. All the bonds between cations and anions together form a three-dimensional network.

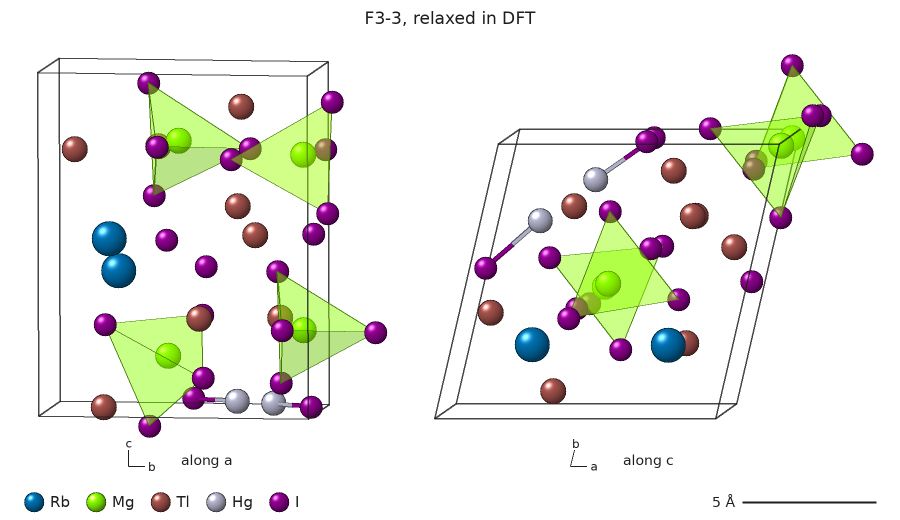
F3-3, relaxed in DFT, seen along a (left) and along c (right), with its conventional cell outlined. Polyhedra are drawn round Mg, and the bonds of Rb and Tl are left out.

Volume 39.15 Å³/atom. Energy +8.2 meV/atom above DFT's lowest, where the learned potential had +6.9 above its own lowest of these.
On the final k-mesh, 3×3×2, the largest force is 0.072 eV/Å.
The gap is 2.57 eV, and the smallest direct one 2.59 eV.
The valence top lies at k = (-0.333, 0.333, 0.500) in the calculated cell's axes, and is, by the weights at the k-mesh's own edge, 76% I p, 15% Tl s and 4% Hg s. Its inverse masses along x, y and z are 0.48, 0.33 and 0.51 per electron mass.
The conduction bottom lies at k = (-0.333, 0.333, 0.000) in the calculated cell's axes, and is, by the weights at the k-mesh's own edge, 43% Hg s, 32% I p, 8% Hg d, 6% Tl p and 5% I s. Its inverse masses along x, y and z are 1.68, 1.27 and 0.21 per electron mass.
The relaxation and the bands in r²SCAN+rVV10 took 4219 s on 60 CPU cores (AMD EPYC).
In our DFT code, on that code's own k-mesh, r²SCAN without rVV10 gives a gap of 2.47 eV and the hybrid with 21.0% exact exchange 3.60 eV. That share is 1/ε∞, with ε∞ = 4.75 from r²SCAN's linear response for F1-1, since this one's own ε∞ wasn't calculated. Adding the shift gives 3.70 eV.
The density of states per eV and atom, smeared by 0.1 eV, against the energy in eV from the valence top. An orbital's share counts only what lies in the atoms' spheres. Energies with no states are left out. Columns: total, I p, I d, Hg d, Tl s, Tl p.
-7.4: 0.03 0.00 0.00 0.02 0.00 0.00
-7.2: 0.22 0.01 0.00 0.16 0.00 0.00
-7.0: 0.03 0.00 0.00 0.02 0.00 0.00
-6.6: 0.02 0.00 0.00 0.01 0.00 0.00
-6.4: 0.37 0.00 0.00 0.32 0.00 0.00
-6.2: 0.17 0.00 0.00 0.14 0.00 0.00
-6.0: 0.01 0.00 0.00 0.01 0.00 0.00
-5.8: 0.27 0.00 0.00 0.23 0.00 0.00
-5.6: 0.55 0.00 0.00 0.48 0.00 0.00
-5.4: 0.70 0.01 0.00 0.59 0.01 0.00
-5.2: 0.42 0.01 0.00 0.32 0.02 0.00
-5.0: 0.35 0.03 0.00 0.02 0.15 0.00
-4.8: 0.44 0.03 0.00 0.01 0.19 0.00
-4.6: 0.35 0.03 0.00 0.01 0.16 0.00
-4.4: 0.56 0.05 0.00 0.01 0.24 0.00
-4.2: 0.44 0.04 0.00 0.01 0.19 0.00
-4.0: 0.24 0.03 0.00 0.01 0.05 0.00
-3.8: 0.10 0.01 0.00 0.01 0.01 0.00
-3.6: 0.05 0.02 0.00 0.00 0.00 0.00
-3.4: 0.32 0.10 0.00 0.00 0.01 0.00
-3.2: 0.42 0.14 0.00 0.00 0.01 0.00
-3.0: 0.42 0.14 0.00 0.00 0.01 0.00
-2.8: 0.18 0.06 0.00 0.00 0.01 0.00
-2.6: 0.22 0.09 0.00 0.00 0.00 0.00
-2.4: 0.71 0.29 0.00 0.00 0.01 0.01
-2.2: 1.04 0.43 0.00 0.00 0.01 0.01
-2.0: 1.04 0.44 0.00 0.00 0.01 0.01
-1.8: 1.13 0.49 0.00 0.00 0.02 0.01
-1.6: 1.06 0.48 0.00 0.00 0.02 0.01
-1.4: 1.20 0.55 0.00 0.00 0.03 0.01
-1.2: 1.30 0.62 0.00 0.00 0.04 0.01
-1.0: 1.42 0.68 0.00 0.01 0.04 0.01
-0.8: 1.35 0.66 0.00 0.01 0.05 0.01
-0.6: 1.45 0.73 0.00 0.01 0.04 0.01
-0.4: 1.60 0.83 0.00 0.01 0.04 0.01
-0.2: 1.24 0.63 0.00 0.00 0.07 0.01
0.0: 0.51 0.25 0.00 0.00 0.04 0.00
0.2: 0.02 0.01 0.00 0.00 0.00 0.00
2.4: 0.01 0.00 0.00 0.00 0.00 0.00
2.6: 0.10 0.02 0.00 0.00 0.00 0.00
2.8: 0.14 0.03 0.00 0.01 0.00 0.00
3.0: 0.03 0.01 0.00 0.00 0.00 0.00
3.2: 0.07 0.00 0.00 0.00 0.00 0.02
3.4: 0.26 0.02 0.01 0.00 0.00 0.06
3.6: 0.37 0.02 0.01 0.00 0.00 0.08
3.8: 0.51 0.03 0.01 0.00 0.00 0.10
4.0: 0.60 0.04 0.02 0.00 0.00 0.12
4.2: 0.72 0.04 0.02 0.00 0.00 0.15
4.4: 0.72 0.05 0.02 0.00 0.00 0.15
4.6: 0.82 0.06 0.03 0.00 0.00 0.16
4.8: 0.82 0.07 0.03 0.00 0.00 0.16
5.0: 0.78 0.07 0.03 0.00 0.00 0.15
5.2: 0.72 0.06 0.03 0.00 0.00 0.13
5.4: 0.57 0.05 0.02 0.00 0.00 0.09
5.6: 0.64 0.06 0.03 0.00 0.00 0.08
5.8: 0.59 0.05 0.03 0.00 0.00 0.06
6.0: 0.65 0.05 0.04 0.00 0.00 0.05
6.2: 0.71 0.06 0.04 0.00 0.00 0.05
6.4: 0.75 0.06 0.05 0.00 0.00 0.05
6.6: 0.85 0.07 0.05 0.00 0.00 0.05

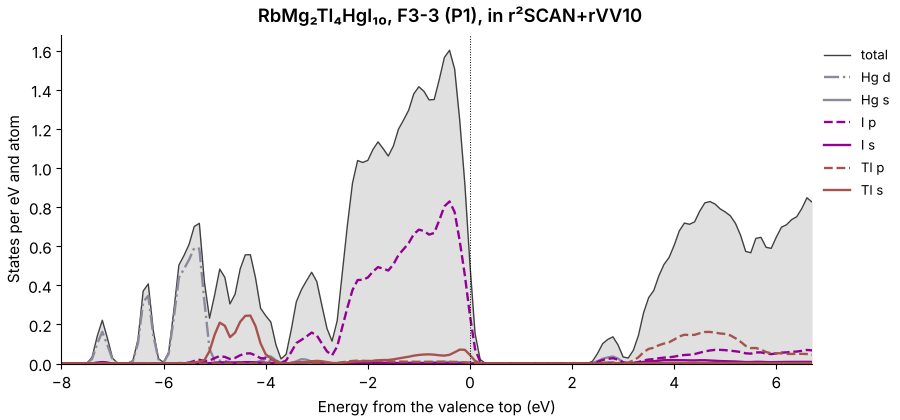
Density of states of F3-3, smeared by 0.1 eV. The gap on the k-mesh is 2.57 eV. The valence top has most weight on I p, and the conduction bottom on Hg s. No bands along a path were calculated for this cell of 36 atoms.

F3-6, an ordering of polymorph F3, has 36 atoms in the cell that was calculated.
Its relaxation, from the learned potential's structure, with the volume in Å³/atom, the pressure in GPa, the largest force in eV/Å and the energy in meV/atom above the last step's:
38.193 +0.66 0.198 +2.69
38.961 +0.36 0.200 +1.41
39.293 0.00 0.042 +0.05
39.338 -0.01 0.023 0.00
Relaxed:
P1; a 10.577, b 10.593, c 12.961, α 89.9, β 89.9, γ 77.2
Rb 0.761 0.228 0.016
Rb 0.250 0.237 0.395
Mg 0.990 0.982 0.766
Mg 0.992 0.983 0.264
Mg 0.492 0.478 0.784
Mg 0.440 0.437 0.159
Tl 0.764 0.282 0.502
Tl 0.290 0.750 0.504
Tl 0.600 0.869 0.280
Tl 0.383 0.083 0.751
Tl 0.880 0.590 0.281
Tl 0.097 0.372 0.752
Tl 0.733 0.723 0.609
Tl 0.743 0.734 0.898
Hg 0.308 0.821 0.015
Hg 0.147 0.669 0.013
I 0.097 0.093 0.925
I 0.557 0.215 0.256
I 0.437 0.740 0.765
I 0.890 0.878 0.427
I 0.984 0.476 0.517
I 0.995 0.491 0.012
I 0.487 0.972 0.517
I 0.489 0.969 0.015
I 0.256 0.925 0.268
I 0.726 0.041 0.771
I 0.226 0.548 0.267
I 0.756 0.422 0.772
I 0.935 0.247 0.263
I 0.391 0.375 0.620
I 0.610 0.582 0.101
I 0.049 0.719 0.756
I 0.391 0.363 0.949
I 0.593 0.583 0.424
I 0.879 0.883 0.103
I 0.094 0.087 0.602
Rb has 8 or 10 I at 3.64–4.39 Å; Mg has 4 I at 2.69–2.91 Å; Tl has 6 to 8 I at 3.34–4.16 Å (uncounted ones from 4.14); Hg has 1 I at 2.73–2.74 Å.
By those neighbours, the Rb polyhedra share corners with one another and form chains; the Mg polyhedra share corners with one another and form isolated groups; the Tl polyhedra share corners and faces with one another and form a three-dimensional network; no two Hg share an anion. All the bonds between cations and anions together form a three-dimensional network.

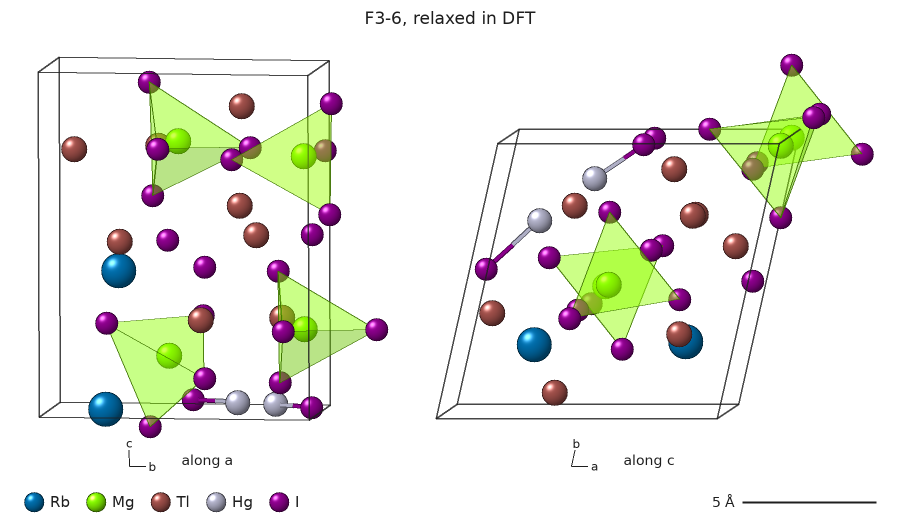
F3-6, relaxed in DFT, seen along a (left) and along c (right), with its conventional cell outlined. Polyhedra are drawn round Mg, and the bonds of Rb and Tl are left out.

Volume 39.34 Å³/atom. Energy +10.6 meV/atom above DFT's lowest, where the learned potential had +8.8 above its own lowest of these.
On the final k-mesh, 3×3×2, the largest force is 0.072 eV/Å.
The gap is 2.68 eV, and the smallest direct one 2.72 eV.
The valence top lies at k = (0.000, 0.000, 0.000) in the calculated cell's axes, and is, by the weights at the k-mesh's own edge, 74% I p and 21% Tl s. Its inverse masses along x, y and z are 0.58, 0.26 and -0.57 per electron mass.
The conduction bottom lies at k = (0.333, 0.333, 0.000) in the calculated cell's axes, and is, by the weights at the k-mesh's own edge, 47% Hg s, 33% I p, 9% Hg d, 4% I s and 4% I d. Its inverse masses along x, y and z are 0.58, 0.58 and 0.17 per electron mass.
The relaxation and the bands in r²SCAN+rVV10 took 48.43 CPU core-hours.
In our DFT code, on that code's own k-mesh, r²SCAN without rVV10 gives a gap of 2.62 eV and the hybrid with 21.0% exact exchange 3.82 eV. That share is 1/ε∞, with ε∞ = 4.75 from r²SCAN's linear response for F1-1, since this one's own ε∞ wasn't calculated. Adding the shift gives 3.88 eV.
The density of states per eV and atom, smeared by 0.1 eV, against the energy in eV from the valence top. An orbital's share counts only what lies in the atoms' spheres. Energies with no states are left out. Columns: total, I p, Hg d, Tl s, Tl p.
-7.4: 0.01 0.00 0.01 0.00 0.00
-7.2: 0.20 0.01 0.15 0.00 0.00
-7.0: 0.07 0.00 0.05 0.00 0.00
-6.4: 0.25 0.00 0.21 0.00 0.00
-6.2: 0.29 0.00 0.25 0.00 0.00
-6.0: 0.01 0.00 0.01 0.00 0.00
-5.8: 0.16 0.00 0.14 0.00 0.00
-5.6: 0.54 0.00 0.48 0.00 0.00
-5.4: 0.64 0.01 0.55 0.00 0.00
-5.2: 0.57 0.02 0.46 0.01 0.00
-5.0: 0.28 0.02 0.03 0.11 0.00
-4.8: 0.48 0.04 0.01 0.21 0.00
-4.6: 0.20 0.02 0.00 0.09 0.00
-4.4: 0.55 0.05 0.01 0.24 0.00
-4.2: 0.61 0.05 0.01 0.28 0.00
-4.0: 0.29 0.03 0.01 0.07 0.00
-3.8: 0.11 0.01 0.01 0.01 0.00
-3.6: 0.03 0.01 0.00 0.00 0.00
-3.4: 0.27 0.09 0.00 0.01 0.00
-3.2: 0.37 0.12 0.00 0.00 0.00
-3.0: 0.45 0.16 0.00 0.01 0.00
-2.8: 0.25 0.09 0.00 0.01 0.00
-2.6: 0.14 0.05 0.00 0.00 0.00
-2.4: 0.61 0.25 0.00 0.01 0.01
-2.2: 1.00 0.41 0.00 0.01 0.01
-2.0: 1.07 0.45 0.00 0.01 0.01
-1.8: 1.15 0.50 0.00 0.02 0.01
-1.6: 1.07 0.48 0.00 0.02 0.01
-1.4: 1.13 0.52 0.00 0.03 0.01
-1.2: 1.28 0.61 0.00 0.03 0.01
-1.0: 1.44 0.70 0.01 0.04 0.01
-0.8: 1.41 0.69 0.01 0.05 0.01
-0.6: 1.41 0.71 0.01 0.04 0.01
-0.4: 1.65 0.85 0.01 0.05 0.01
-0.2: 1.42 0.72 0.01 0.08 0.01
0.0: 0.50 0.24 0.00 0.05 0.00
0.2: 0.02 0.01 0.00 0.00 0.00
2.6: 0.07 0.01 0.00 0.00 0.00
2.8: 0.18 0.04 0.01 0.00 0.00
3.0: 0.03 0.01 0.00 0.00 0.00
3.2: 0.04 0.00 0.00 0.00 0.01
3.4: 0.21 0.01 0.00 0.00 0.05
3.6: 0.39 0.02 0.00 0.00 0.08
3.8: 0.49 0.03 0.00 0.00 0.10
4.0: 0.58 0.03 0.00 0.00 0.12
4.2: 0.63 0.04 0.00 0.00 0.13
4.4: 0.72 0.05 0.00 0.00 0.15
4.6: 0.78 0.06 0.00 0.00 0.15
4.8: 0.80 0.06 0.00 0.00 0.15
5.0: 0.90 0.07 0.00 0.00 0.18
5.2: 0.77 0.07 0.00 0.00 0.14
5.4: 0.62 0.06 0.00 0.00 0.10
5.6: 0.63 0.05 0.00 0.00 0.08
5.8: 0.67 0.06 0.00 0.00 0.06
6.0: 0.70 0.06 0.00 0.00 0.05

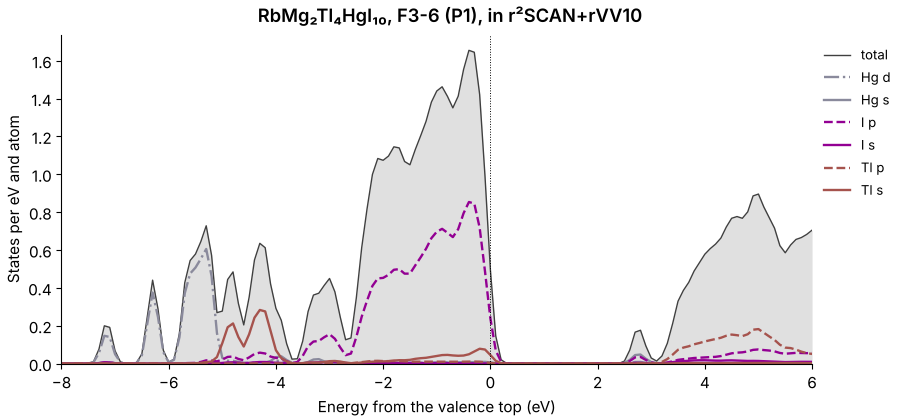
Density of states of F3-6, smeared by 0.1 eV. The gap on the k-mesh is 2.68 eV. The valence top has most weight on I p, and the conduction bottom on Hg s. No bands along a path were calculated for this cell of 36 atoms.

F4-1, one ordering of polymorph F4, has 36 atoms in the cell that was calculated.
Relaxed:
P1; a 5.724, b 11.536, c 22.641, α 88.3, β 82.7, γ 89.9
Rb 0.519 0.950 0.251
Rb 0.022 0.442 0.249
Mg 0.154 0.570 0.975
Mg 0.883 0.501 0.526
Mg 0.907 0.954 0.471
Mg 0.120 0.993 0.051
Tl 0.602 0.300 0.085
Tl 0.445 0.697 0.400
Tl 0.588 0.709 0.109
Tl 0.722 0.356 0.833
Tl 0.442 0.284 0.403
Tl 0.330 0.833 0.632
Tl 0.342 0.217 0.606
Tl 0.714 0.771 0.864
Hg 0.543 0.056 0.769
Hg 0.306 0.571 0.682
I 0.733 0.068 0.876
I 0.902 0.196 0.482
I 0.966 0.885 0.356
I 0.263 0.850 0.780
I 0.946 0.511 0.400
I 0.828 0.394 0.637
I 0.064 0.871 0.161
I 0.400 0.969 0.486
I 0.164 0.816 0.966
I 0.387 0.479 0.519
I 0.655 0.519 0.973
I 0.264 0.255 0.753
I 0.213 0.536 0.854
I 0.093 0.523 0.098
I 0.613 0.006 0.063
I 0.814 0.024 0.656
I 0.141 0.219 0.004
I 0.518 0.637 0.255
I 0.524 0.253 0.246
I 0.871 0.743 0.547
Rb has 6 I at 3.49–3.77 Å; Mg has 5 I at 2.73–2.93 Å; Tl has 6 to 9 I at 3.33–4.03 Å; Hg has 4 or 6 I at 2.78–3.95 Å.
By those neighbours, the Rb polyhedra share corners and edges with one another and form sheets; the Mg polyhedra share corners with one another and form chains; the Tl polyhedra share corners, edges and faces with one another and form a three-dimensional network; the Hg polyhedra share corners with one another and form sheets. All the bonds between cations and anions together form a three-dimensional network.
Volume 41.18 Å³/atom. Energy +69.7 meV/atom above DFT's lowest, where the learned potential had +59.9 above its own lowest of these.
On the final k-mesh, 4×2×1, the largest force is 0.019 eV/Å.
The gap is 2.22 eV, and the smallest direct one 2.33 eV.
The valence top lies at k = (0.500, 0.500, 0.000) in the calculated cell's axes, and is, by the weights at the k-mesh's own edge, 56% I p, 27% Hg s and 14% Tl s. Its inverse masses along x, y and z are 1.39, 1.24 and 0.01 per electron mass.
The conduction bottom lies at k = (0.000, 0.000, 0.000) in the calculated cell's axes, and is, by the weights at the k-mesh's own edge, 39% I p, 31% Hg s, 10% Tl p, 7% I s and 5% I d. Its inverse masses along x, y and z are 0.78, 0.90 and 0.39 per electron mass.
The relaxation and the bands in r²SCAN+rVV10 took 10052 s on 60 CPU cores (AMD EPYC).
In our DFT code, on that code's own k-mesh, r²SCAN without rVV10 gives a gap of 2.36 eV and the hybrid with 21.0% exact exchange 3.43 eV. That share is 1/ε∞, with ε∞ = 4.75 from r²SCAN's linear response for F1-1, since this one's own ε∞ wasn't calculated. Adding the shift gives 3.29 eV.

F4-2, an ordered state, assigned to no polymorph, has 36 atoms in the cell that was calculated.
Relaxed:
P1; a 5.593, b 11.694, c 22.250, α 94.7, β 90.0, γ 90.2
Rb 0.313 0.991 0.220
Rb 0.803 0.503 0.269
Mg 0.308 0.420 0.013
Mg 0.306 0.548 0.499
Mg 0.312 0.051 0.521
Mg 0.317 0.973 0.930
Tl 0.768 0.649 0.894
Tl 0.820 0.290 0.600
Tl 0.818 0.229 0.883
Tl 0.806 0.712 0.109
Tl 0.787 0.715 0.633
Tl 0.810 0.163 0.402
Tl 0.807 0.782 0.409
Tl 0.811 0.252 0.115
Hg 0.822 0.958 0.716
Hg 0.129 0.543 0.756
I 0.815 0.981 0.102
I 0.308 0.785 0.548
I 0.315 0.131 0.644
I 0.816 0.203 0.258
I 0.319 0.495 0.628
I 0.306 0.583 0.373
I 0.317 0.091 0.823
I 0.812 0.009 0.529
I 0.311 0.178 0.015
I 0.806 0.527 0.499
I 0.808 0.466 0.007
I 0.810 0.800 0.258
I 0.308 0.487 0.139
I 0.309 0.442 0.888
I 0.817 0.940 0.909
I 0.309 0.970 0.393
I 0.317 0.763 0.991
I 0.792 0.380 0.753
I 0.348 0.745 0.778
I 0.309 0.283 0.477
Rb has 6 or 7 I at 3.50–4.04 Å; Mg has 5 or 6 I at 2.80–3.22 Å; Tl has 3 to 9 I at 3.16–4.11 Å (uncounted ones from 3.88); Hg has 3 or 8 I at 2.66–4.31 Å (uncounted ones from 3.39).
By those neighbours, the Rb polyhedra share corners, edges and faces with one another and form sheets; the Mg polyhedra share corners with one another and form chains and sheets; the Tl polyhedra share corners, edges and faces with one another and form a three-dimensional network; the Hg polyhedra share corners and faces with one another and form chains. All the bonds between cations and anions together form a three-dimensional network.
Volume 40.29 Å³/atom. Energy +81.3 meV/atom above DFT's lowest, where the learned potential had +73.5 above its own lowest of these.
On the final k-mesh, 4×2×1, the largest force is 0.046 eV/Å.
The gap is 1.68 eV, and the smallest direct one 1.84 eV.
The valence top lies at k = (0.500, 0.500, 0.000) in the calculated cell's axes, and is, by the weights at the k-mesh's own edge, 60% I p, 22% Hg s and 14% Tl s. Its inverse masses along x, y and z are 1.86, 0.92 and -0.19 per electron mass.
The conduction bottom lies at k = (0.000, 0.000, 0.000) in the calculated cell's axes, and is, by the weights at the k-mesh's own edge, 46% I p, 30% Hg s, 7% I s, 6% Hg d and 5% Mg s. Its inverse masses along x, y and z are 0.85, 0.37 and 0.27 per electron mass.
The relaxation and the bands in r²SCAN+rVV10 took 2994 s on 60 CPU cores (Intel(R) Xeon(R) Processor).
In our DFT code, on that code's own k-mesh, r²SCAN without rVV10 gives a gap of 1.85 eV and the hybrid with 21.0% exact exchange 2.94 eV. That share is 1/ε∞, with ε∞ = 4.75 from r²SCAN's linear response for F1-1, since this one's own ε∞ wasn't calculated. Adding the shift gives 2.77 eV.

S1061, an ordered state, has 36 atoms in the cell that was calculated.
Relaxed:
P1; a 10.734, b 10.771, c 12.738, α 90.1, β 90.5, γ 102.7
Rb 0.397 0.902 0.258
Rb 0.757 0.764 0.009
Mg 0.062 0.964 0.862
Mg 0.961 0.047 0.365
Mg 0.475 0.551 0.650
Mg 0.572 0.444 0.144
Tl 0.101 0.584 0.268
Tl 0.918 0.406 0.752
Tl 0.612 0.108 0.749
Tl 0.718 0.801 0.501
Tl 0.221 0.295 0.505
Tl 0.246 0.775 0.611
Tl 0.278 0.730 0.901
Tl 0.744 0.272 0.391
Hg 0.185 0.320 0.008
Hg 0.350 0.175 0.003
I 0.898 0.113 0.907
I 0.779 0.569 0.258
I 0.259 0.444 0.755
I 0.104 0.874 0.401
I 0.515 0.001 0.511
I 0.507 0.005 0.001
I 0.019 0.496 0.510
I 0.031 0.493 0.006
I 0.070 0.259 0.258
I 0.955 0.741 0.760
I 0.451 0.250 0.265
I 0.573 0.768 0.759
I 0.745 0.952 0.255
I 0.633 0.394 0.611
I 0.415 0.615 0.112
I 0.271 0.065 0.747
I 0.628 0.401 0.941
I 0.413 0.603 0.445
I 0.110 0.891 0.066
I 0.913 0.104 0.570
Rb has 8 or 9 I at 3.52–4.12 Å; Mg has 4 I at 2.69–2.79 Å; Tl has 5 to 8 I at 3.30–4.04 Å (uncounted ones from 4.00); Hg has 1 I at 2.74–2.75 Å.
By those neighbours, the Rb polyhedra share corners and faces with one another and form chains; no two Mg share an anion; the Tl polyhedra share corners, edges and faces with one another and form a three-dimensional network; no two Hg share an anion. All the bonds between cations and anions together form a three-dimensional network.
Volume 39.91 Å³/atom. Energy +28.6 meV/atom above DFT's lowest, where the learned potential had +27.5 above its own lowest of these.
On the final k-mesh, 3×2×2, the largest force is 0.017 eV/Å.
The gap is 2.48 eV, and the smallest direct one 2.49 eV.
The valence top lies at k = (0.000, 0.000, 0.000) in the calculated cell's axes, and is, by the weights at the k-mesh's own edge, 71% I p and 26% Tl s. Its inverse masses along x, y and z are 0.20, 0.09 and 1.67 per electron mass.
The conduction bottom lies at k = (0.333, 0.500, 0.000) in the calculated cell's axes, and is, by the weights at the k-mesh's own edge, 47% Hg s, 33% I p, 9% Hg d, 4% I s and 3% I d. Its inverse masses along x, y and z are 0.44, 0.69 and 0.12 per electron mass.
The relaxation and the bands in r²SCAN+rVV10 took 8222 s on 60 CPU cores (Intel(R) Xeon(R) Processor).
In our DFT code, on that code's own k-mesh, r²SCAN without rVV10 gives a gap of 2.47 eV and the hybrid with 21.0% exact exchange 3.64 eV. That share is 1/ε∞, with ε∞ = 4.75 from r²SCAN's linear response for F1-1, since this one's own ε∞ wasn't calculated. Adding the shift gives 3.66 eV.

S118, an ordered state, has 36 atoms in the cell that was calculated.
Its relaxation, from the learned potential's structure, with the volume in Å³/atom, the pressure in GPa, the largest force in eV/Å and the energy in meV/atom above the last step's:
38.523 +0.64 0.202 +2.55
39.298 +0.32 0.201 +1.20
39.574 +0.03 0.022 +0.03
39.682 -0.01 0.006 0.00
Relaxed:
C222; a 13.014, b 16.481, c 13.321, α 90.0, β 90.0, γ 90.0
Rb 2d 0.000 0.000 0.500
Rb 2b 0.500 0.000 0.000
Mg 8l 0.758 0.000 0.251
Tl 8l 0.392 0.752 0.773
Tl 4k 0.250 0.250 0.608
Tl 4k 0.250 0.750 0.100
Hg 4h 0.500 0.922 0.500
I 8l 0.756 0.898 0.090
I 8l 0.586 0.609 0.740
I 8l 0.407 0.897 0.251
I 4g 0.500 0.239 0.000
I 4h 0.500 0.244 0.500
I 8l 0.757 0.894 0.408
Rb has 10 I at 3.81–4.22 Å; Mg has 4 I at 2.72–2.74 Å; Tl has 8 I at 3.34–3.90 Å; Hg has 1 I at 2.73 Å.
By those neighbours, no two Rb share an anion; no two Mg share an anion; the Tl polyhedra share corners and faces with one another and form sheets; no two Hg share an anion. All the bonds between cations and anions together form a three-dimensional network.

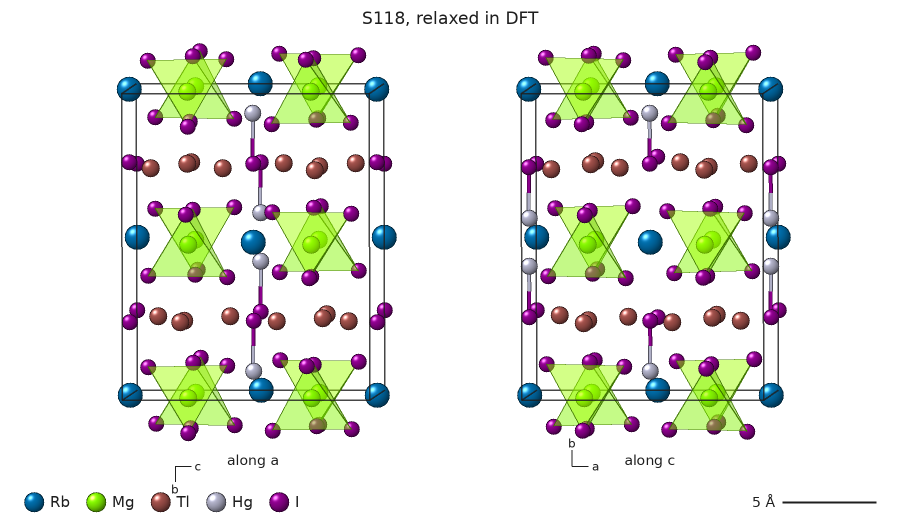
S118, relaxed in DFT, seen along a (left) and along c (right), with its conventional cell outlined. Polyhedra are drawn round Mg, and the bonds of Rb and Tl are left out.

Volume 39.68 Å³/atom. Energy +7.9 meV/atom above DFT's lowest, where the learned potential had +8.2 above its own lowest of these.
On the final k-mesh, 3×3×2, the largest force is 0.043 eV/Å.
The gap is 2.59 eV, and direct to within 0.005 eV.
The valence top lies at k = (-0.333, 0.333, 0.500) in the calculated cell's axes, and is, by the weights at the k-mesh's own edge, 79% I p and 19% Tl s. Its inverse masses along x, y and z are 1.55, 0.19 and 0.23 per electron mass.
The conduction bottom lies at k = (-0.333, 0.333, 0.000) in the calculated cell's axes, and is, by the weights at the k-mesh's own edge, 47% Hg s, 32% I p, 9% Hg d, 4% I s and 4% I d. Its inverse masses along x, y and z are 0.51, 0.64 and 0.19 per electron mass.
The relaxation and the bands in r²SCAN+rVV10 took 6639 s on 60 CPU cores (Intel(R) Xeon(R) Processor).
In our DFT code, on that code's own k-mesh, r²SCAN without rVV10 gives a gap of 2.55 eV and the hybrid with 21.0% exact exchange 3.79 eV. That share is 1/ε∞, with ε∞ = 4.75 from r²SCAN's linear response for F1-1, since this one's own ε∞ wasn't calculated. Adding the shift gives 3.83 eV.
The density of states per eV and atom, smeared by 0.1 eV, against the energy in eV from the valence top. An orbital's share counts only what lies in the atoms' spheres. Energies with no states are left out. Columns: total, I p, I d, Hg s, Hg d, Tl s, Tl p.
-7.4: 0.13 0.00 0.00 0.01 0.10 0.00 0.00
-7.2: 0.14 0.00 0.00 0.01 0.10 0.00 0.00
-6.6: 0.06 0.00 0.00 0.00 0.05 0.00 0.00
-6.4: 0.44 0.00 0.00 0.00 0.38 0.00 0.00
-6.2: 0.06 0.00 0.00 0.00 0.05 0.00 0.00
-6.0: 0.01 0.00 0.00 0.00 0.01 0.00 0.00
-5.8: 0.36 0.00 0.00 0.00 0.31 0.00 0.00
-5.6: 0.59 0.00 0.00 0.00 0.52 0.00 0.00
-5.4: 0.79 0.02 0.00 0.00 0.65 0.01 0.00
-5.2: 0.24 0.01 0.00 0.00 0.16 0.02 0.00
-5.0: 0.48 0.04 0.00 0.00 0.01 0.21 0.00
-4.8: 0.54 0.04 0.00 0.00 0.01 0.24 0.00
-4.6: 0.29 0.03 0.00 0.00 0.00 0.13 0.00
-4.4: 0.54 0.05 0.00 0.00 0.01 0.23 0.00
-4.2: 0.31 0.03 0.00 0.01 0.00 0.13 0.00
-4.0: 0.26 0.03 0.00 0.05 0.02 0.03 0.00
-3.8: 0.04 0.01 0.00 0.01 0.00 0.00 0.00
-3.6: 0.01 0.00 0.00 0.00 0.00 0.00 0.00
-3.4: 0.25 0.07 0.00 0.02 0.00 0.00 0.00
-3.2: 0.45 0.15 0.00 0.01 0.00 0.01 0.00
-3.0: 0.43 0.15 0.00 0.00 0.00 0.02 0.00
-2.8: 0.23 0.08 0.00 0.00 0.00 0.02 0.00
-2.6: 0.18 0.07 0.00 0.00 0.00 0.00 0.00
-2.4: 0.81 0.32 0.00 0.00 0.00 0.01 0.02
-2.2: 0.97 0.40 0.00 0.00 0.00 0.01 0.02
-2.0: 1.18 0.50 0.00 0.00 0.00 0.02 0.02
-1.8: 1.05 0.45 0.00 0.00 0.00 0.02 0.01
-1.6: 1.00 0.45 0.00 0.00 0.00 0.02 0.01
-1.4: 1.16 0.54 0.00 0.00 0.00 0.03 0.01
-1.2: 1.41 0.67 0.00 0.00 0.01 0.04 0.01
-1.0: 1.72 0.84 0.00 0.01 0.01 0.05 0.01
-0.8: 1.60 0.79 0.00 0.01 0.01 0.05 0.01
-0.6: 1.41 0.73 0.00 0.01 0.01 0.04 0.01
-0.4: 1.31 0.67 0.00 0.01 0.01 0.05 0.01
-0.2: 1.04 0.51 0.00 0.01 0.00 0.07 0.01
0.0: 0.43 0.22 0.00 0.00 0.00 0.03 0.00
0.2: 0.02 0.01 0.00 0.00 0.00 0.00 0.00
2.4: 0.01 0.00 0.00 0.00 0.00 0.00 0.00
2.6: 0.17 0.03 0.00 0.05 0.01 0.00 0.00
2.8: 0.09 0.02 0.00 0.03 0.00 0.00 0.00
3.0: 0.01 0.00 0.00 0.00 0.00 0.00 0.00
3.2: 0.08 0.00 0.00 0.00 0.00 0.00 0.02
3.4: 0.38 0.02 0.01 0.00 0.00 0.00 0.09
3.6: 0.45 0.03 0.01 0.00 0.00 0.00 0.10
3.8: 0.48 0.03 0.01 0.00 0.00 0.00 0.10
4.0: 0.65 0.04 0.02 0.00 0.00 0.00 0.13
4.2: 0.71 0.04 0.02 0.00 0.00 0.00 0.15
4.4: 0.70 0.05 0.02 0.00 0.00 0.00 0.15
4.6: 0.86 0.06 0.03 0.00 0.00 0.00 0.20
4.8: 0.63 0.05 0.02 0.00 0.00 0.00 0.12
5.0: 0.55 0.04 0.02 0.00 0.00 0.00 0.10
5.2: 0.59 0.05 0.02 0.00 0.00 0.00 0.11
5.4: 0.54 0.04 0.02 0.00 0.00 0.00 0.09
5.6: 0.61 0.04 0.03 0.00 0.00 0.00 0.08
5.8: 0.69 0.05 0.04 0.00 0.00 0.00 0.06
6.0: 0.77 0.07 0.04 0.00 0.00 0.00 0.05
6.2: 0.78 0.07 0.05 0.00 0.00 0.00 0.04
6.4: 0.80 0.07 0.05 0.00 0.00 0.00 0.05
6.6: 0.83 0.07 0.05 0.00 0.00 0.00 0.05

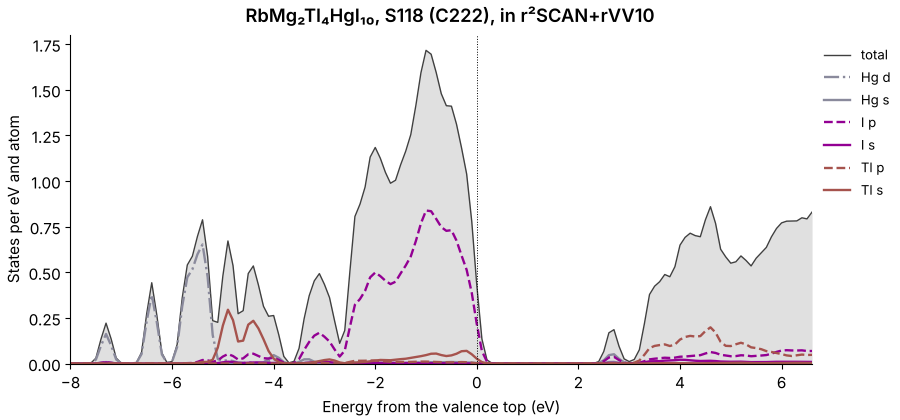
Density of states of S118, smeared by 0.1 eV. The gap on the k-mesh is 2.59 eV. The valence top has most weight on I p, and the conduction bottom on Hg s. No bands along a path were calculated for this cell of 36 atoms.

S14, an ordered state, has 36 atoms in the cell that was calculated.
Relaxed:
P1; a 4.549, b 13.779, c 22.026, α 94.8, β 90.1, γ 90.1
Rb 0.997 0.120 0.418
Rb 0.999 0.905 0.601
Mg 0.492 0.719 0.858
Mg 0.499 0.200 0.661
Mg 0.504 0.284 0.156
Mg 0.497 0.806 0.355
Tl 0.997 0.885 0.028
Tl 0.997 0.127 0.986
Tl 0.000 0.484 0.316
Tl 0.997 0.957 0.196
Tl 0.997 0.601 0.114
Tl 0.989 0.528 0.694
Tl 0.997 0.047 0.825
Tl 0.996 0.413 0.908
Hg 0.819 0.441 0.481
Hg 0.172 0.574 0.531
I 0.494 0.322 0.400
I 0.497 0.785 0.117
I 0.501 0.694 0.610
I 0.497 0.228 0.894
I 0.995 0.736 0.273
I 0.498 0.995 0.310
I 0.498 0.485 0.201
I 0.006 0.238 0.235
I 0.999 0.263 0.730
I 0.497 0.012 0.714
I 0.493 0.517 0.811
I 0.989 0.766 0.779
I 0.999 0.864 0.440
I 0.495 0.622 0.407
I 0.499 0.089 0.100
I 0.997 0.339 0.067
I 0.501 0.095 0.547
I 0.494 0.382 0.603
I 0.495 0.917 0.913
I 0.996 0.669 0.947
Rb has 7 I at 3.55–3.74 Å; Mg has 5 or 6 I at 2.78–3.16 Å; Tl has 6 to 8 I at 3.29–3.93 Å; Hg has 2 I at 2.75–3.23 Å.
By those neighbours, the Rb polyhedra share corners and faces with one another and form chains; the Mg polyhedra share corners and edges with one another and form chains; the Tl polyhedra share corners, edges and faces with one another and form sheets; no two Hg share an anion. All the bonds between cations and anions together form a three-dimensional network.
Volume 38.21 Å³/atom. Energy +10.9 meV/atom above DFT's lowest, where the learned potential had +4.4 above its own lowest of these.
On the final k-mesh, 5×2×1, the largest force is 0.034 eV/Å.
The gap is 1.80 eV, and the smallest direct one 2.02 eV.
The valence top lies at k = (0.000, 0.500, 0.000) in the calculated cell's axes, and is, by the weights at the k-mesh's own edge, 67% I p and 29% Tl s. Its inverse masses along x, y and z are 1.73, 0.63 and 0.62 per electron mass.
The conduction bottom lies at k = (0.400, 0.500, 0.000) in the calculated cell's axes, and is, by the weights at the k-mesh's own edge, 44% Hg s, 37% I p, 9% Hg d and 3% I d. Its inverse masses along x, y and z are 0.69, 0.03 and -0.13 per electron mass.
The relaxation and the bands in r²SCAN+rVV10 took 34.32 CPU core-hours.
In our DFT code, on that code's own k-mesh, r²SCAN without rVV10 gives a gap of 1.76 eV and the hybrid with 21.0% exact exchange 2.85 eV. That share is 1/ε∞, with ε∞ = 4.75 from r²SCAN's linear response for F1-1, since this one's own ε∞ wasn't calculated. Adding the shift gives 2.89 eV.

S253, an ordered state, has 36 atoms in the cell that was calculated.
Relaxed:
Pm; a 10.418, b 13.493, c 10.432, α 90.0, β 103.5, γ 90.0
Rb 2c 0.136 0.744 0.809
Mg 1a 0.880 0.000 0.562
Mg 1a 0.392 0.000 0.077
Mg 1b 0.869 0.500 0.555
Mg 1b 0.387 0.500 0.068
Tl 2c 0.587 0.741 0.354
Tl 1b 0.012 0.500 0.204
Tl 1a 0.494 0.000 0.688
Tl 2c 0.614 0.638 0.803
Tl 2c 0.137 0.148 0.326
Hg 2c 0.779 0.096 0.964
I 1a 0.149 0.000 0.628
I 1b 0.653 0.500 0.125
I 2c 0.969 0.340 0.453
I 2c 0.486 0.165 0.977
I 1a 0.125 0.000 0.018
I 1b 0.598 0.500 0.505
I 2c 0.779 0.838 0.663
I 2c 0.279 0.657 0.172
I 1b 0.933 0.500 0.823
I 1a 0.448 0.000 0.345
I 1b 0.325 0.500 0.799
I 1a 0.830 0.000 0.298
I 2c 0.385 0.241 0.572
I 2c 0.895 0.731 0.058
Rb has 10 I at 3.85–4.10 Å; Mg has 4 I at 2.68–2.75 Å; Tl has 7 or 8 I at 3.39–4.03 Å; Hg has 2 I at 2.72–3.22 Å (uncounted ones from 3.27).
By those neighbours, the Rb polyhedra share edges with one another and form chains; no two Mg share an anion; the Tl polyhedra share corners and faces with one another and form a three-dimensional network; no two Hg share an anion. All the bonds between cations and anions together form a three-dimensional network.
Volume 39.62 Å³/atom. Energy +12.4 meV/atom above DFT's lowest, where the learned potential had +12.2 above its own lowest of these.
On the final k-mesh, 3×3×2, the largest force is 0.026 eV/Å.
The gap is 2.43 eV, and the smallest direct one 2.45 eV.
The valence top lies at k = (0.333, 0.333, 0.000) in the calculated cell's axes, and is, by the weights at the k-mesh's own edge, 70% I p, 10% Tl s, 10% Hg s and 6% Hg p. Its inverse masses along x, y and z are 0.73, 0.50 and 0.77 per electron mass.
The conduction bottom lies at k = (0.333, 0.000, 0.000) in the calculated cell's axes, and is, by the weights at the k-mesh's own edge, 45% Hg s, 31% I p, 8% Tl p, 5% I s and 5% Hg d. Its inverse masses along x, y and z are 0.03, 2.87 and 0.41 per electron mass.
The relaxation and the bands in r²SCAN+rVV10 took 89.77 CPU core-hours.
In our DFT code, on that code's own k-mesh, r²SCAN without rVV10 gives a gap of 2.44 eV and the hybrid with 21.0% exact exchange 3.55 eV. That share is 1/ε∞, with ε∞ = 4.75 from r²SCAN's linear response for F1-1, since this one's own ε∞ wasn't calculated. Adding the shift gives 3.55 eV.

S27, an ordered state, has 36 atoms in the cell that was calculated.
Its relaxation, from the learned potential's structure, with the volume in Å³/atom, the pressure in GPa, the largest force in eV/Å and the energy in meV/atom above the last step's:
38.246 +0.67 0.200 +2.83
39.015 +0.35 0.202 +1.24
39.424 +0.02 0.013 0.00
Relaxed:
C222; a 13.069, b 16.350, c 13.284, α 90.0, β 90.0, γ 90.0
Rb 2d 0.000 0.000 0.500
Rb 2c 0.500 0.000 0.500
Mg 8l 0.756 0.000 0.241
Tl 8l 0.392 0.249 0.738
Tl 4k 0.250 0.750 0.890
Tl 4k 0.250 0.250 0.401
Hg 4g 0.500 0.079 0.000
I 8l 0.754 0.108 0.088
I 8l 0.588 0.391 0.748
I 8l 0.408 0.104 0.250
I 8l 0.753 0.900 0.594
I 4h 0.500 0.755 0.500
I 4g 0.500 0.753 0.000
Rb has 10 I at 3.83–4.18 Å; Mg has 4 I at 2.70–2.75 Å; Tl has 8 I at 3.47–3.77 Å; Hg has 1 I at 2.73 Å.
By those neighbours, the Rb polyhedra share corners and edges with one another and form sheets; no two Mg share an anion; the Tl polyhedra share corners and faces with one another and form sheets; no two Hg share an anion. All the bonds between cations and anions together form a three-dimensional network.

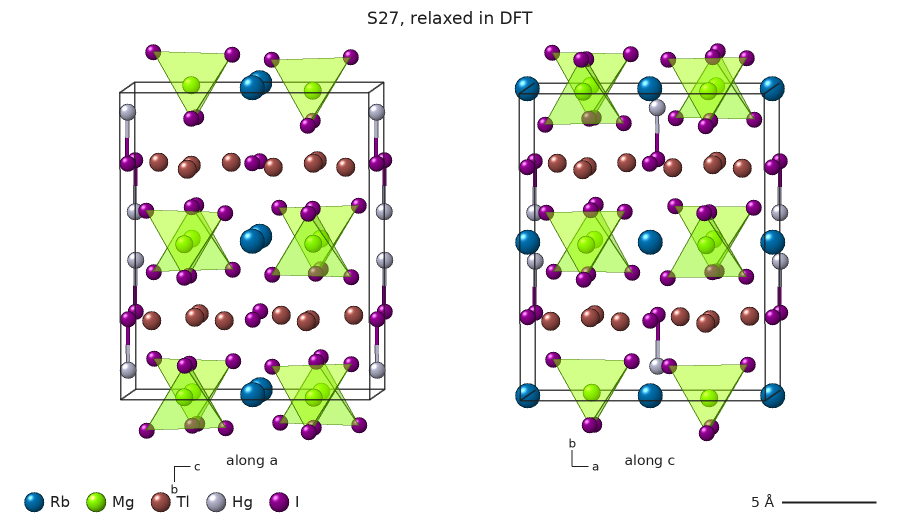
S27, relaxed in DFT, seen along a (left) and along c (right), with its conventional cell outlined. Polyhedra are drawn round Mg, and the bonds of Rb and Tl are left out.

Volume 39.42 Å³/atom. Energy +4.2 meV/atom above DFT's lowest, where the learned potential had +5.1 above its own lowest of these.
On the final k-mesh, 3×3×2, the largest force is 0.055 eV/Å.
The gap is 2.71 eV, and the smallest direct one 2.72 eV.
The valence top lies at k = (-0.333, 0.333, 0.500) in the calculated cell's axes, and is, by the weights at the k-mesh's own edge, 77% I p and 21% Tl s. Its inverse masses along x, y and z are 1.86, 0.21 and 0.14 per electron mass.
The conduction bottom lies at k = (-0.333, 0.333, 0.000) in the calculated cell's axes, and is, by the weights at the k-mesh's own edge, 47% Hg s, 34% I p, 9% Hg d, 4% I s and 3% I d. Its inverse masses along x, y and z are 0.56, 0.31 and 0.24 per electron mass.
The relaxation and the bands in r²SCAN+rVV10 took 36.35 CPU core-hours.
In our DFT code, on that code's own k-mesh, r²SCAN without rVV10 gives a gap of 2.66 eV and the hybrid with 21.0% exact exchange 3.87 eV. That share is 1/ε∞, with ε∞ = 4.75 from r²SCAN's linear response for F1-1, since this one's own ε∞ wasn't calculated. Adding the shift gives 3.92 eV.
The density of states per eV and atom, smeared by 0.1 eV, against the energy in eV from the valence top. An orbital's share counts only what lies in the atoms' spheres. Energies with no states are left out. Columns: total, I p, Hg s, Hg d, Tl s, Tl p.
-7.4: 0.03 0.00 0.00 0.02 0.00 0.00
-7.2: 0.22 0.01 0.01 0.16 0.00 0.00
-7.0: 0.03 0.00 0.00 0.02 0.00 0.00
-6.6: 0.01 0.00 0.00 0.01 0.00 0.00
-6.4: 0.32 0.00 0.00 0.27 0.00 0.00
-6.2: 0.21 0.00 0.00 0.18 0.00 0.00
-5.8: 0.18 0.00 0.00 0.16 0.00 0.00
-5.6: 0.56 0.00 0.00 0.49 0.00 0.00
-5.4: 0.73 0.01 0.00 0.61 0.01 0.00
-5.2: 0.50 0.02 0.00 0.36 0.03 0.00
-5.0: 0.58 0.04 0.00 0.03 0.24 0.00
-4.8: 0.45 0.03 0.00 0.02 0.20 0.00
-4.6: 0.33 0.03 0.00 0.01 0.14 0.00
-4.4: 0.58 0.06 0.00 0.01 0.25 0.00
-4.2: 0.23 0.02 0.00 0.00 0.10 0.00
-4.0: 0.21 0.03 0.04 0.02 0.01 0.00
-3.8: 0.08 0.01 0.02 0.01 0.00 0.00
-3.4: 0.20 0.06 0.01 0.00 0.00 0.00
-3.2: 0.59 0.19 0.02 0.00 0.01 0.00
-3.0: 0.41 0.14 0.00 0.00 0.02 0.00
-2.8: 0.20 0.06 0.00 0.00 0.01 0.00
-2.6: 0.27 0.11 0.00 0.00 0.00 0.01
-2.4: 0.83 0.33 0.00 0.00 0.01 0.02
-2.2: 1.02 0.42 0.00 0.00 0.01 0.02
-2.0: 1.11 0.47 0.00 0.00 0.01 0.02
-1.8: 1.02 0.44 0.00 0.00 0.02 0.01
-1.6: 1.08 0.48 0.00 0.00 0.03 0.01
-1.4: 1.17 0.54 0.00 0.00 0.03 0.01
-1.2: 1.39 0.66 0.00 0.00 0.04 0.01
-1.0: 1.64 0.80 0.01 0.01 0.05 0.01
-0.8: 1.53 0.76 0.01 0.01 0.05 0.01
-0.6: 1.39 0.71 0.01 0.01 0.04 0.01
-0.4: 1.33 0.69 0.01 0.01 0.05 0.01
-0.2: 1.11 0.55 0.01 0.00 0.06 0.00
0.0: 0.36 0.18 0.00 0.00 0.03 0.00
0.2: 0.01 0.01 0.00 0.00 0.00 0.00
2.6: 0.05 0.01 0.01 0.00 0.00 0.00
2.8: 0.19 0.04 0.05 0.01 0.00 0.00
3.0: 0.04 0.01 0.01 0.00 0.00 0.00
3.2: 0.08 0.00 0.00 0.00 0.00 0.02
3.4: 0.39 0.02 0.00 0.00 0.00 0.09
3.6: 0.44 0.03 0.00 0.00 0.00 0.10
3.8: 0.52 0.03 0.00 0.00 0.00 0.11
4.0: 0.65 0.04 0.00 0.00 0.00 0.14
4.2: 0.66 0.04 0.00 0.00 0.00 0.14
4.4: 0.73 0.05 0.00 0.00 0.00 0.16
4.6: 0.80 0.06 0.00 0.00 0.00 0.19
4.8: 0.59 0.05 0.00 0.00 0.00 0.12
5.0: 0.65 0.05 0.00 0.00 0.00 0.11
5.2: 0.60 0.05 0.00 0.00 0.00 0.11
5.4: 0.56 0.04 0.00 0.00 0.00 0.09
5.6: 0.59 0.05 0.00 0.00 0.00 0.08
5.8: 0.68 0.06 0.00 0.00 0.00 0.06
6.0: 0.70 0.06 0.00 0.00 0.00 0.04

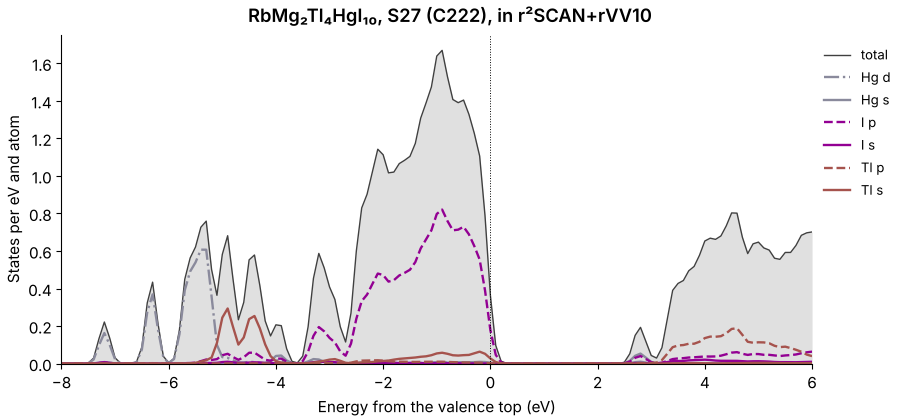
Density of states of S27, smeared by 0.1 eV. The gap on the k-mesh is 2.71 eV. The valence top has most weight on I p, and the conduction bottom on Hg s. No bands along a path were calculated for this cell of 36 atoms.

S33, an ordered state, has 36 atoms in the cell that was calculated.
Relaxed:
P1; a 4.501, b 14.043, c 21.892, α 83.0, β 84.4, γ 89.8
Rb 0.381 0.487 0.684
Rb 0.279 0.598 0.906
Mg 0.796 0.285 0.861
Mg 0.910 0.824 0.653
Mg 0.660 0.709 0.158
Mg 0.566 0.178 0.365
Tl 0.218 0.114 0.033
Tl 0.240 0.884 0.987
Tl 0.032 0.882 0.439
Tl 0.069 0.513 0.322
Tl 0.136 0.026 0.206
Tl 0.175 0.388 0.119
Tl 0.432 0.128 0.585
Tl 0.326 0.974 0.813
Hg 0.124 0.593 0.465
Hg 0.931 0.420 0.507
I 0.578 0.700 0.395
I 0.673 0.206 0.129
I 0.902 0.309 0.620
I 0.785 0.797 0.893
I 0.102 0.251 0.285
I 0.580 0.992 0.327
I 0.632 0.507 0.207
I 0.120 0.748 0.239
I 0.369 0.757 0.734
I 0.885 0.012 0.692
I 0.821 0.482 0.812
I 0.334 0.239 0.782
I 0.007 0.117 0.457
I 0.523 0.356 0.419
I 0.682 0.909 0.108
I 0.200 0.662 0.069
I 0.457 0.895 0.561
I 0.926 0.654 0.594
I 0.773 0.088 0.917
I 0.255 0.332 0.954
Rb has 7 or 8 I at 3.56–4.11 Å; Mg has 6 I at 2.84–3.16 Å; Tl has 7 or 8 I at 3.32–3.88 Å; Hg has 2 or 3 I at 2.75–3.29 Å (uncounted ones from 3.33).
By those neighbours, the Rb polyhedra share corners, edges and faces with one another and form chains; the Mg polyhedra share edges with one another and form chains; the Tl polyhedra share corners, edges and faces with one another and form a three-dimensional network; the Hg polyhedra share corners with one another and form isolated groups and chains. All the bonds between cations and anions together form a three-dimensional network.
Volume 37.96 Å³/atom. Energy +12.6 meV/atom above DFT's lowest, where the learned potential had +5.4 above its own lowest of these.
On the final k-mesh, 5×2×1, the largest force is 0.028 eV/Å.
The gap is 2.04 eV, and the smallest direct one 2.06 eV.
The valence top lies at k = (0.000, 0.500, 0.000) in the calculated cell's axes, and is, by the weights at the k-mesh's own edge, 73% I p, 11% Tl s, 7% Hg s and 5% Hg p. Its inverse masses along x, y and z are 0.85, 0.60 and 1.03 per electron mass.
The conduction bottom lies at k = (0.000, 0.000, 0.000) in the calculated cell's axes, and is, by the weights at the k-mesh's own edge, 39% Hg s, 38% I p, 8% I s, 4% Hg d and 4% Tl p. Its inverse masses along x, y and z are 1.72, 0.26 and -0.23 per electron mass.
The relaxation and the bands in r²SCAN+rVV10 took 4985 s on 60 CPU cores (Intel(R) Xeon(R) Processor).
In our DFT code, on that code's own k-mesh, r²SCAN without rVV10 gives a gap of 2.09 eV and the hybrid with 21.0% exact exchange 3.17 eV. That share is 1/ε∞, with ε∞ = 4.75 from r²SCAN's linear response for F1-1, since this one's own ε∞ wasn't calculated. Adding the shift gives 3.11 eV.

S378, an ordered state, has 36 atoms in the cell that was calculated.
Relaxed:
P1; a 10.512, b 10.555, c 13.183, α 90.2, β 90.2, γ 102.0
Rb 0.244 0.252 0.008
Rb 0.246 0.255 0.493
Mg 0.989 0.992 0.251
Mg 0.987 0.989 0.757
Mg 0.512 0.513 0.252
Mg 0.508 0.515 0.756
Tl 0.604 0.117 0.732
Tl 0.369 0.875 0.263
Tl 0.895 0.385 0.734
Tl 0.792 0.706 0.488
Tl 0.757 0.741 0.023
Tl 0.739 0.238 0.402
Tl 0.751 0.248 0.119
Tl 0.247 0.747 0.603
Hg 0.351 0.848 0.887
Hg 0.156 0.655 0.899
I 0.095 0.895 0.416
I 0.567 0.779 0.746
I 0.447 0.248 0.252
I 0.887 0.094 0.593
I 0.998 0.497 0.506
I 0.991 0.469 0.002
I 0.723 0.937 0.250
I 0.095 0.888 0.092
I 0.252 0.061 0.748
I 0.498 0.034 0.007
I 0.244 0.442 0.745
I 0.777 0.555 0.248
I 0.933 0.725 0.751
I 0.416 0.617 0.417
I 0.612 0.410 0.914
I 0.044 0.255 0.254
I 0.415 0.623 0.092
I 0.607 0.405 0.594
I 0.877 0.086 0.915
I 0.486 0.015 0.503
Rb has 10 I at 3.80–4.11 Å; Mg has 4 I at 2.69–2.74 Å; Tl has 6 to 9 I at 3.33–4.21 Å (uncounted ones from 4.13); Hg has 1 or 3 I at 2.70–3.24 Å (uncounted ones from 3.26).
By those neighbours, the Rb polyhedra share edges with one another and form chains; no two Mg share an anion; the Tl polyhedra share corners, edges and faces with one another and form a three-dimensional network; no two Hg share an anion. All the bonds between cations and anions together form a three-dimensional network.
Volume 39.74 Å³/atom. Energy +15.4 meV/atom above DFT's lowest, where the learned potential had +15.1 above its own lowest of these.
On the final k-mesh, 3×3×2, the largest force is 0.041 eV/Å.
The gap is 2.33 eV, and direct.
The valence top lies at k = (-0.333, 0.333, 0.500) in the calculated cell's axes, and is, by the weights at the k-mesh's own edge, 65% I p, 14% Hg s, 10% Hg p and 6% Tl s. Its inverse masses along x, y and z are 0.65, 0.68 and 0.12 per electron mass.
The conduction bottom lies at k = (-0.333, 0.333, 0.500) in the calculated cell's axes, and is, by the weights at the k-mesh's own edge, 44% Hg s, 29% I p, 9% Tl p, 6% I s and 4% Hg d. Its inverse masses along x, y and z are 1.83, 2.43 and 0.36 per electron mass.
The relaxation and the bands in r²SCAN+rVV10 took 7223 s on 60 CPU cores (AMD EPYC).
In our DFT code, on that code's own k-mesh, r²SCAN without rVV10 gives a gap of 2.23 eV and the hybrid with 21.0% exact exchange 3.32 eV. That share is 1/ε∞, with ε∞ = 4.75 from r²SCAN's linear response for F1-1, since this one's own ε∞ wasn't calculated. Adding the shift gives 3.42 eV.

S418, an ordered state of polymorph S253, has 36 atoms in the cell that was calculated.
Relaxed:
P1; a 10.417, b 10.420, c 13.599, α 89.9, β 90.0, γ 76.1
Rb 0.811 0.867 0.244
Rb 0.201 0.988 0.491
Mg 0.568 0.119 0.987
Mg 0.074 0.615 0.990
Mg 0.563 0.131 0.491
Mg 0.064 0.618 0.492
Tl 0.356 0.410 0.249
Tl 0.353 0.412 0.730
Tl 0.686 0.506 0.990
Tl 0.803 0.387 0.350
Tl 0.322 0.867 0.844
Tl 0.810 0.381 0.630
Tl 0.325 0.868 0.137
Tl 0.776 0.838 0.726
Hg 0.962 0.227 0.896
Hg 0.963 0.230 0.086
I 0.632 0.850 0.985
I 0.126 0.351 0.490
I 0.467 0.030 0.652
I 0.970 0.521 0.828
I 0.019 0.882 0.993
I 0.511 0.402 0.490
I 0.664 0.222 0.148
I 0.169 0.717 0.334
I 0.832 0.064 0.496
I 0.343 0.556 0.986
I 0.793 0.677 0.491
I 0.302 0.171 0.992
I 0.571 0.618 0.746
I 0.571 0.614 0.230
I 0.061 0.105 0.256
I 0.071 0.113 0.727
I 0.978 0.517 0.154
I 0.464 0.035 0.329
I 0.161 0.720 0.653
I 0.667 0.221 0.827
Rb has 8 or 10 I at 3.60–4.07 Å; Mg has 4 I at 2.69–2.75 Å; Tl has 7 or 8 I at 3.37–4.17 Å (uncounted ones from 4.18); Hg has 3 I at 2.71–3.24 Å.
By those neighbours, the Rb polyhedra share corners and faces with one another and form chains; no two Mg share an anion; the Tl polyhedra share corners, edges and faces with one another and form a three-dimensional network; no two Hg share an anion. All the bonds between cations and anions together form a three-dimensional network.
Volume 39.80 Å³/atom. Energy +17.1 meV/atom above DFT's lowest, where the learned potential had +16.1 above its own lowest of these.
On the final k-mesh, 3×3×2, the largest force is 0.041 eV/Å.
The gap is 2.60 eV, and the smallest direct one 2.61 eV.
The valence top lies at k = (0.333, 0.333, 0.500) in the calculated cell's axes, and is, by the weights at the k-mesh's own edge, 69% I p, 14% Hg s, 7% Hg p and 5% Tl s. Its inverse masses along x, y and z are 0.27, 0.24 and 0.13 per electron mass.
The conduction bottom lies at k = (0.000, 0.333, 0.500) in the calculated cell's axes, and is, by the weights at the k-mesh's own edge, 45% Hg s, 33% I p, 5% I s, 5% Hg d and 4% I d. Its inverse masses along x, y and z are 0.18, 0.13 and 0.89 per electron mass.
The relaxation and the bands in r²SCAN+rVV10 took 73.33 CPU core-hours.
In our DFT code, on that code's own k-mesh, r²SCAN without rVV10 gives a gap of 2.58 eV and the hybrid with 21.0% exact exchange 3.72 eV. That share is 1/ε∞, with ε∞ = 4.75 from r²SCAN's linear response for F1-1, since this one's own ε∞ wasn't calculated. Adding the shift gives 3.73 eV.

S46, an ordered state of polymorph S14, has 36 atoms in the cell that was calculated.
Relaxed:
P1; a 4.559, b 13.838, c 21.916, α 95.0, β 90.4, γ 90.3
Rb 0.996 0.411 0.904
Rb 0.011 0.121 0.415
Mg 0.490 0.720 0.855
Mg 0.499 0.195 0.661
Mg 0.507 0.281 0.158
Mg 0.500 0.805 0.356
Tl 0.978 0.548 0.686
Tl 0.998 0.882 0.028
Tl 0.998 0.121 0.986
Tl 0.008 0.475 0.320
Tl 0.002 0.953 0.195
Tl 0.999 0.599 0.118
Tl 0.998 0.916 0.596
Tl 0.996 0.038 0.822
Hg 0.809 0.444 0.494
Hg 0.175 0.586 0.525
I 0.515 0.324 0.404
I 0.499 0.780 0.116
I 0.492 0.713 0.605
I 0.496 0.216 0.893
I 0.998 0.734 0.273
I 0.505 0.992 0.310
I 0.503 0.480 0.204
I 0.011 0.234 0.238
I 0.000 0.257 0.729
I 0.493 0.005 0.709
I 0.488 0.523 0.802
I 0.987 0.771 0.777
I 0.007 0.864 0.441
I 0.507 0.621 0.406
I 0.501 0.086 0.102
I 0.999 0.334 0.068
I 0.511 0.095 0.545
I 0.474 0.383 0.605
I 0.495 0.913 0.913
I 0.994 0.668 0.945
Rb has 7 or 8 I at 3.52–4.32 Å; Mg has 5 or 6 I at 2.78–3.17 Å; Tl has 7 or 8 I at 3.32–4.01 Å; Hg has 2 I at 2.77–3.10 Å.
By those neighbours, the Rb polyhedra share edges and faces with one another and form chains; the Mg polyhedra share corners and edges with one another and form chains; the Tl polyhedra share corners, edges and faces with one another and form sheets; no two Hg share an anion. All the bonds between cations and anions together form a three-dimensional network.
Volume 38.26 Å³/atom. Energy +11.9 meV/atom above DFT's lowest, where the learned potential had +5.8 above its own lowest of these.
On the final k-mesh, 5×2×1, the largest force is 0.033 eV/Å.
The gap is 1.86 eV, and the smallest direct one 2.03 eV.
The valence top lies at k = (0.000, 0.500, 0.000) in the calculated cell's axes, and is, by the weights at the k-mesh's own edge, 70% I p and 24% Tl s. Its inverse masses along x, y and z are 1.34, 0.30 and 0.25 per electron mass.
The conduction bottom lies at k = (0.400, 0.000, 0.000) in the calculated cell's axes, and is, by the weights at the k-mesh's own edge, 44% Hg s, 38% I p, 7% Hg d and 3% I s. Its inverse masses along x, y and z are 0.67, 0.04 and -0.02 per electron mass.
The relaxation and the bands in r²SCAN+rVV10 took 7275 s on 60 CPU cores (AMD EPYC).
In our DFT code, on that code's own k-mesh, r²SCAN without rVV10 gives a gap of 1.82 eV and the hybrid with 21.0% exact exchange 2.90 eV. That share is 1/ε∞, with ε∞ = 4.75 from r²SCAN's linear response for F1-1, since this one's own ε∞ wasn't calculated. Adding the shift gives 2.95 eV.

S48, an ordered state, has 36 atoms in the cell that was calculated.
Relaxed:
P1; a 4.495, b 13.899, c 22.022, α 93.9, β 91.2, γ 90.3
Rb 0.879 0.130 0.391
Rb 0.874 0.478 0.307
Mg 0.356 0.283 0.137
Mg 0.366 0.819 0.343
Mg 0.321 0.723 0.840
Mg 0.313 0.201 0.644
Tl 0.836 0.118 0.971
Tl 0.841 0.878 0.011
Tl 0.805 0.903 0.587
Tl 0.804 0.558 0.675
Tl 0.822 0.052 0.803
Tl 0.829 0.405 0.878
Tl 0.855 0.949 0.177
Tl 0.847 0.589 0.086
Hg 0.658 0.443 0.497
Hg 0.021 0.591 0.501
I 0.306 0.710 0.593
I 0.329 0.222 0.880
I 0.377 0.330 0.398
I 0.348 0.775 0.101
I 0.822 0.268 0.724
I 0.309 0.012 0.687
I 0.317 0.527 0.789
I 0.812 0.776 0.760
I 0.856 0.745 0.264
I 0.368 0.000 0.290
I 0.359 0.483 0.180
I 0.864 0.238 0.219
I 0.790 0.145 0.556
I 0.288 0.391 0.597
I 0.329 0.917 0.895
I 0.830 0.668 0.927
I 0.892 0.881 0.430
I 0.390 0.636 0.397
I 0.348 0.085 0.087
I 0.846 0.331 0.048
Rb has 7 or 8 I at 3.55–4.17 Å; Mg has 6 I at 2.84–3.10 Å; Tl has 6 to 8 I at 3.30–4.06 Å; Hg has 2 I at 2.82–2.94 Å.
By those neighbours, the Rb polyhedra share corners, edges and faces with one another and form chains; the Mg polyhedra share edges with one another and form chains; the Tl polyhedra share corners, edges and faces with one another and form sheets; no two Hg share an anion. All the bonds between cations and anions together form a three-dimensional network.
Volume 38.12 Å³/atom. Energy +13.4 meV/atom above DFT's lowest, where the learned potential had +6.0 above its own lowest of these.
On the final k-mesh, 5×2×1, the largest force is 0.029 eV/Å.
The gap is 1.77 eV, and the smallest direct one 2.01 eV.
The valence top lies at k = (0.000, 0.500, 0.000) in the calculated cell's axes, and is, by the weights at the k-mesh's own edge, 68% I p and 28% Tl s. Its inverse masses along x, y and z are 1.49, 0.68 and 0.69 per electron mass.
The conduction bottom lies at k = (0.400, 0.500, 0.000) in the calculated cell's axes, and is, by the weights at the k-mesh's own edge, 45% Hg s, 38% I p, 6% Hg d and 3% I s. Its inverse masses along x, y and z are 0.67, 0.08 and -0.07 per electron mass.
The relaxation and the bands in r²SCAN+rVV10 took 2566 s on 60 CPU cores (Intel(R) Xeon(R) Processor).
In our DFT code, on that code's own k-mesh, r²SCAN without rVV10 gives a gap of 1.72 eV and the hybrid with 21.0% exact exchange 2.78 eV. That share is 1/ε∞, with ε∞ = 4.75 from r²SCAN's linear response for F1-1, since this one's own ε∞ wasn't calculated. Adding the shift gives 2.83 eV.

S55, an ordered state of polymorph S48, has 36 atoms in the cell that was calculated.
Relaxed:
P1; a 4.514, b 13.839, c 22.087, α 94.2, β 90.9, γ 90.3
Rb 0.970 0.538 0.690
Rb 0.988 0.414 0.911
Mg 0.479 0.726 0.859
Mg 0.477 0.196 0.656
Mg 0.512 0.280 0.160
Mg 0.515 0.802 0.357
Tl 0.997 0.885 0.029
Tl 0.994 0.122 0.988
Tl 0.024 0.103 0.411
Tl 0.023 0.458 0.324
Tl 0.010 0.954 0.197
Tl 0.003 0.600 0.123
Tl 0.966 0.896 0.604
Tl 0.980 0.047 0.818
Hg 0.822 0.423 0.491
Hg 0.171 0.573 0.516
I 0.521 0.301 0.406
I 0.503 0.783 0.120
I 0.468 0.696 0.603
I 0.487 0.217 0.896
I 0.009 0.736 0.277
I 0.520 0.991 0.313
I 0.512 0.478 0.209
I 0.019 0.231 0.240
I 0.984 0.263 0.735
I 0.470 0.007 0.702
I 0.479 0.529 0.814
I 0.973 0.777 0.780
I 0.034 0.863 0.445
I 0.527 0.616 0.406
I 0.504 0.087 0.105
I 0.002 0.336 0.072
I 0.952 0.130 0.568
I 0.463 0.378 0.602
I 0.487 0.920 0.915
I 0.989 0.675 0.950
Rb has 6 or 8 I at 3.53–4.01 Å; Mg has 6 I at 2.83–3.15 Å; Tl has 6 to 8 I at 3.28–4.05 Å; Hg has 2 I at 2.78–3.05 Å.
By those neighbours, the Rb polyhedra share corners, edges and faces with one another and form chains; the Mg polyhedra share edges with one another and form chains; the Tl polyhedra share corners, edges and faces with one another and form a three-dimensional network; no two Hg share an anion. All the bonds between cations and anions together form a three-dimensional network.
Volume 38.22 Å³/atom. Energy +13.8 meV/atom above DFT's lowest, where the learned potential had +6.4 above its own lowest of these.
On the final k-mesh, 5×2×1, the largest force is 0.023 eV/Å.
The gap is 1.81 eV, and the smallest direct one 2.04 eV.
The valence top lies at k = (0.000, 0.500, 0.000) in the calculated cell's axes, and is, by the weights at the k-mesh's own edge, 71% I p, 21% Tl s and 3% Hg s. Its inverse masses along x, y and z are 1.36, 0.65 and 1.01 per electron mass.
The conduction bottom lies at k = (0.400, 0.500, 0.000) in the calculated cell's axes, and is, by the weights at the k-mesh's own edge, 45% Hg s, 36% I p, 7% Hg d and 3% I s. Its inverse masses along x, y and z are 0.61, 0.35 and -0.09 per electron mass.
The relaxation and the bands in r²SCAN+rVV10 took 5004 s on 60 CPU cores (Intel(R) Xeon(R) Processor).
In our DFT code, on that code's own k-mesh, r²SCAN without rVV10 gives a gap of 1.76 eV and the hybrid with 21.0% exact exchange 2.85 eV. That share is 1/ε∞, with ε∞ = 4.75 from r²SCAN's linear response for F1-1, since this one's own ε∞ wasn't calculated. Adding the shift gives 2.89 eV.

S639, an ordered state, has 36 atoms in the cell that was calculated.
Relaxed:
P1; a 10.539, b 10.549, c 13.301, α 90.0, β 90.1, γ 100.7
Rb 0.234 0.266 0.002
Rb 0.237 0.764 0.114
Mg 0.978 0.016 0.750
Mg 0.979 0.014 0.251
Mg 0.489 0.516 0.751
Mg 0.488 0.517 0.250
Tl 0.879 0.405 0.256
Tl 0.100 0.624 0.735
Tl 0.594 0.117 0.256
Tl 0.372 0.904 0.734
Tl 0.267 0.234 0.494
Tl 0.771 0.727 0.490
Tl 0.733 0.261 0.607
Tl 0.234 0.759 0.404
Hg 0.824 0.365 0.888
Hg 0.650 0.158 0.888
I 0.084 0.913 0.588
I 0.224 0.458 0.257
I 0.752 0.575 0.740
I 0.877 0.120 0.412
I 0.471 0.026 0.501
I 0.469 0.005 0.002
I 0.045 0.279 0.738
I 0.094 0.916 0.903
I 0.931 0.752 0.256
I 0.000 0.525 0.002
I 0.538 0.777 0.269
I 0.424 0.253 0.744
I 0.245 0.070 0.253
I 0.386 0.620 0.589
I 0.586 0.399 0.096
I 0.716 0.953 0.732
I 0.375 0.615 0.905
I 0.590 0.410 0.413
I 0.883 0.130 0.095
I 0.982 0.520 0.500
Rb has 8 or 10 I at 3.52–4.05 Å; Mg has 4 I at 2.68–2.75 Å; Tl has 6 or 8 I at 3.35–4.02 Å (uncounted ones from 4.09); Hg has 2 I at 2.72–3.16 Å.
By those neighbours, the Rb polyhedra share faces with one another and form chains; no two Mg share an anion; the Tl polyhedra share corners and faces with one another and form a three-dimensional network; no two Hg share an anion. All the bonds between cations and anions together form a three-dimensional network.
Volume 40.36 Å³/atom. Energy +22.1 meV/atom above DFT's lowest, where the learned potential had +21.4 above its own lowest of these.
On the final k-mesh, 3×3×2, the largest force is 0.046 eV/Å.
The gap is 2.57 eV, and direct.
The valence top lies at k = (0.333, 0.333, 0.500) in the calculated cell's axes, and is, by the weights at the k-mesh's own edge, 68% I p, 15% Hg s, 9% Hg p, 4% Tl s and 3% Hg d. Its inverse masses along x, y and z are 0.38, 0.33 and -0.01 per electron mass.
The conduction bottom lies at k = (0.333, 0.333, 0.500) in the calculated cell's axes, and is, by the weights at the k-mesh's own edge, 45% Hg s, 31% I p, 6% I s, 5% Hg d and 3% I d. Its inverse masses along x, y and z are 0.62, 0.88 and 0.72 per electron mass.
The relaxation and the bands in r²SCAN+rVV10 took 13274 s on 60 CPU cores (Intel(R) Xeon(R) Processor).
In our DFT code, on that code's own k-mesh, r²SCAN without rVV10 gives a gap of 2.52 eV and the hybrid with 21.0% exact exchange 3.66 eV. That share is 1/ε∞, with ε∞ = 4.75 from r²SCAN's linear response for F1-1, since this one's own ε∞ wasn't calculated. Adding the shift gives 3.71 eV.

S65, an ordered state, has 36 atoms in the cell that was calculated.
Relaxed:
P1; a 4.548, b 13.530, c 22.402, α 94.5, β 90.3, γ 90.3
Rb 0.994 0.532 0.677
Rb 0.005 0.431 0.911
Mg 0.503 0.714 0.850
Mg 0.509 0.184 0.653
Mg 0.515 0.282 0.149
Mg 0.510 0.804 0.353
Tl 0.008 0.842 0.019
Tl 0.007 0.119 0.981
Tl 0.015 0.102 0.420
Tl 0.018 0.466 0.313
Tl 0.012 0.968 0.198
Tl 0.010 0.604 0.117
Tl 0.007 0.907 0.594
Tl 0.006 0.047 0.818
Hg 0.830 0.427 0.479
Hg 0.185 0.572 0.514
I 0.518 0.304 0.397
I 0.510 0.797 0.129
I 0.496 0.700 0.595
I 0.506 0.224 0.889
I 0.009 0.737 0.274
I 0.514 0.000 0.316
I 0.513 0.484 0.199
I 0.018 0.235 0.228
I 0.010 0.250 0.720
I 0.504 0.994 0.706
I 0.499 0.513 0.798
I 0.002 0.766 0.783
I 0.016 0.856 0.440
I 0.517 0.612 0.399
I 0.510 0.084 0.095
I 0.010 0.339 0.064
I 0.515 0.077 0.541
I 0.490 0.367 0.591
I 0.506 0.915 0.911
I 0.509 0.640 0.966
Rb has 7 or 8 I at 3.55–4.01 Å; Mg has 5 or 6 I at 2.80–3.12 Å; Tl has 6 to 8 I at 3.39–3.84 Å; Hg has 2 I at 2.76–3.13 Å.
By those neighbours, the Rb polyhedra share corners, edges and faces with one another and form chains; the Mg polyhedra share corners and edges with one another and form chains; the Tl polyhedra share corners, edges and faces with one another and form a three-dimensional network; no two Hg share an anion. All the bonds between cations and anions together form a three-dimensional network.
Volume 38.17 Å³/atom. Energy +12.7 meV/atom above DFT's lowest, where the learned potential had +6.6 above its own lowest of these.
On the final k-mesh, 5×2×1, the largest force is 0.026 eV/Å.
The gap is 1.84 eV, and the smallest direct one 2.03 eV.
The valence top lies at k = (0.000, 0.500, 0.000) in the calculated cell's axes, and is, by the weights at the k-mesh's own edge, 75% I p, 17% Tl s and 3% Hg s. Its inverse masses along x, y and z are 1.33, 0.41 and 0.13 per electron mass.
The conduction bottom lies at k = (0.400, 0.500, 0.000) in the calculated cell's axes, and is, by the weights at the k-mesh's own edge, 44% Hg s, 36% I p, 8% Hg d and 3% I s. Its inverse masses along x, y and z are 0.68, 0.19 and -0.06 per electron mass.
The relaxation and the bands in r²SCAN+rVV10 took 9854 s on 60 CPU cores (Intel(R) Xeon(R) Processor).
In our DFT code, on that code's own k-mesh, r²SCAN without rVV10 gives a gap of 1.80 eV and the hybrid with 21.0% exact exchange 2.89 eV. That share is 1/ε∞, with ε∞ = 4.75 from r²SCAN's linear response for F1-1, since this one's own ε∞ wasn't calculated. Adding the shift gives 2.92 eV.

S696, an ordered state, has 36 atoms in the cell that was calculated.
Relaxed:
P1; a 4.550, b 13.335, c 22.936, α 90.3, β 90.6, γ 90.1
Rb 0.989 0.870 0.030
Rb 0.982 0.468 0.915
Mg 0.493 0.275 0.154
Mg 0.513 0.772 0.365
Mg 0.480 0.762 0.859
Mg 0.468 0.245 0.659
Tl 0.986 0.175 0.981
Tl 0.969 0.942 0.601
Tl 0.962 0.616 0.694
Tl 0.977 0.091 0.817
Tl 0.013 0.049 0.417
Tl 0.995 0.468 0.323
Tl 0.000 0.949 0.197
Tl 0.993 0.580 0.113
Hg 0.830 0.419 0.520
Hg 0.197 0.337 0.449
I 0.445 0.467 0.605
I 0.480 0.264 0.878
I 0.535 0.256 0.364
I 0.496 0.769 0.143
I 0.971 0.315 0.719
I 0.471 0.052 0.707
I 0.476 0.566 0.805
I 0.976 0.821 0.795
I 0.008 0.722 0.297
I 0.508 0.973 0.307
I 0.498 0.477 0.210
I 0.996 0.221 0.218
I 0.493 0.174 0.545
I 0.468 0.771 0.637
I 0.483 0.963 0.918
I 0.485 0.671 0.969
I 0.517 0.876 0.469
I 0.514 0.577 0.422
I 0.491 0.078 0.093
I 0.486 0.373 0.046
Rb has 8 I at 3.64–3.99 Å; Mg has 5 I at 2.77–3.22 Å; Tl has 5 to 8 I at 3.32–4.14 Å (uncounted ones from 3.99); Hg has 1 I at 2.71–2.72 Å.
By those neighbours, the Rb polyhedra share corners, edges and faces with one another and form chains; the Mg polyhedra share corners with one another and form chains; the Tl polyhedra share corners, edges and faces with one another and form a three-dimensional network; no two Hg share an anion. All the bonds between cations and anions together form a three-dimensional network.
Volume 38.66 Å³/atom. Energy +28.3 meV/atom above DFT's lowest, where the learned potential had +22.8 above its own lowest of these.
On the final k-mesh, 5×2×1, the largest force is 0.046 eV/Å.
The gap is 1.70 eV, and the smallest direct one 2.01 eV.
The valence top lies at k = (0.000, 0.500, 0.000) in the calculated cell's axes, and is, by the weights at the k-mesh's own edge, 65% I p and 29% Tl s. Its inverse masses along x, y and z are 0.79, 0.26 and 0.21 per electron mass.
The conduction bottom lies at k = (0.400, 0.000, 0.000) in the calculated cell's axes, and is, by the weights at the k-mesh's own edge, 38% I p, 38% Hg s, 10% Hg d and 3% I d. Its inverse masses along x, y and z are 0.80, 0.08 and -0.01 per electron mass.
The relaxation and the bands in r²SCAN+rVV10 took 51.42 CPU core-hours.
In our DFT code, on that code's own k-mesh, r²SCAN without rVV10 gives a gap of 1.64 eV and the hybrid with 21.0% exact exchange 2.68 eV. That share is 1/ε∞, with ε∞ = 4.75 from r²SCAN's linear response for F1-1, since this one's own ε∞ wasn't calculated. Adding the shift gives 2.74 eV.

S75, an ordered state of polymorph S48, has 36 atoms in the cell that was calculated.
Relaxed:
P1; a 4.520, b 13.971, c 21.856, α 94.3, β 90.9, γ 90.2
Rb 0.986 0.594 0.110
Rb 0.953 0.888 0.606
Mg 0.466 0.727 0.850
Mg 0.462 0.202 0.654
Mg 0.493 0.280 0.156
Mg 0.495 0.806 0.352
Tl 0.980 0.887 0.020
Tl 0.978 0.126 0.985
Tl 0.002 0.104 0.408
Tl 0.007 0.447 0.323
Tl 0.990 0.954 0.191
Tl 0.954 0.542 0.685
Tl 0.968 0.065 0.819
Tl 0.973 0.411 0.888
Hg 0.803 0.422 0.494
Hg 0.158 0.571 0.504
I 0.500 0.298 0.407
I 0.486 0.789 0.111
I 0.456 0.687 0.598
I 0.473 0.232 0.897
I 0.989 0.742 0.271
I 0.499 0.994 0.308
I 0.495 0.473 0.208
I 0.999 0.227 0.236
I 0.968 0.274 0.736
I 0.460 0.020 0.705
I 0.465 0.529 0.802
I 0.959 0.772 0.769
I 0.015 0.864 0.441
I 0.517 0.617 0.399
I 0.487 0.088 0.100
I 0.985 0.334 0.068
I 0.945 0.140 0.568
I 0.445 0.384 0.604
I 0.472 0.921 0.904
I 0.974 0.674 0.939
Rb has 7 I at 3.53–4.01 Å; Mg has 6 I at 2.84–3.11 Å; Tl has 6 to 8 I at 3.31–3.99 Å (uncounted ones from 3.97); Hg has 2 I at 2.81–2.99 Å.
By those neighbours, the Rb polyhedra share edges with one another and form chains; the Mg polyhedra share edges with one another and form chains; the Tl polyhedra share corners, edges and faces with one another and form sheets; no two Hg share an anion. All the bonds between cations and anions together form a three-dimensional network.
Volume 38.22 Å³/atom. Energy +13.8 meV/atom above DFT's lowest, where the learned potential had +6.9 above its own lowest of these.
On the final k-mesh, 5×2×1, the largest force is 0.033 eV/Å.
The gap is 1.81 eV, and the smallest direct one 2.02 eV.
The valence top lies at k = (0.000, 0.500, 0.000) in the calculated cell's axes, and is, by the weights at the k-mesh's own edge, 70% I p and 24% Tl s. Its inverse masses along x, y and z are 1.42, 0.64 and 0.94 per electron mass.
The conduction bottom lies at k = (0.400, 0.500, 0.000) in the calculated cell's axes, and is, by the weights at the k-mesh's own edge, 45% Hg s, 37% I p, 6% Hg d and 3% I s. Its inverse masses along x, y and z are 0.71, 0.09 and -0.10 per electron mass.
The relaxation and the bands in r²SCAN+rVV10 took 4427 s on 60 CPU cores (Intel(R) Xeon(R) Processor).
In our DFT code, on that code's own k-mesh, r²SCAN without rVV10 gives a gap of 1.84 eV and the hybrid with 21.0% exact exchange 2.91 eV. That share is 1/ε∞, with ε∞ = 4.75 from r²SCAN's linear response for F1-1, since this one's own ε∞ wasn't calculated. Adding the shift gives 2.88 eV.

S92, an ordered state of polymorph S65, has 36 atoms in the cell that was calculated.
Relaxed:
P1; a 4.568, b 13.581, c 22.289, α 94.8, β 90.2, γ 90.2
Rb 0.023 0.881 0.581
Rb 0.025 0.414 0.892
Mg 0.522 0.697 0.830
Mg 0.527 0.172 0.638
Mg 0.532 0.265 0.133
Mg 0.528 0.785 0.336
Tl 0.026 0.823 0.000
Tl 0.026 0.102 0.966
Tl 0.029 0.085 0.403
Tl 0.034 0.456 0.297
Tl 0.029 0.952 0.180
Tl 0.027 0.590 0.103
Tl 0.015 0.500 0.664
Tl 0.025 0.035 0.805
Hg 0.851 0.411 0.457
Hg 0.203 0.546 0.507
I 0.527 0.288 0.379
I 0.527 0.780 0.111
I 0.518 0.671 0.588
I 0.526 0.209 0.874
I 0.027 0.717 0.256
I 0.530 0.981 0.298
I 0.529 0.467 0.183
I 0.036 0.219 0.212
I 0.028 0.238 0.705
I 0.524 0.985 0.693
I 0.521 0.494 0.778
I 0.021 0.745 0.763
I 0.032 0.841 0.421
I 0.528 0.597 0.386
I 0.529 0.068 0.078
I 0.027 0.323 0.047
I 0.522 0.354 0.578
I 0.530 0.066 0.525
I 0.524 0.897 0.892
I 0.526 0.622 0.946
Rb has 7 I at 3.55–3.77 Å; Mg has 5 or 6 I at 2.79–3.14 Å; Tl has 6 to 8 I at 3.37–3.97 Å; Hg has 2 I at 2.74–3.24 Å.
By those neighbours, the Rb polyhedra share faces with one another and form chains; the Mg polyhedra share corners and edges with one another and form chains; the Tl polyhedra share corners, edges and faces with one another and form sheets; no two Hg share an anion. All the bonds between cations and anions together form a three-dimensional network.
Volume 38.27 Å³/atom. Energy +12.6 meV/atom above DFT's lowest, where the learned potential had +7.3 above its own lowest of these.
On the final k-mesh, 5×2×1, the largest force is 0.038 eV/Å.
The gap is 1.85 eV, and the smallest direct one 2.07 eV.
The valence top lies at k = (0.000, 0.000, 0.000) in the calculated cell's axes, and is, by the weights at the k-mesh's own edge, 67% I p and 31% Tl s. Its inverse masses along x, y and z are 1.72, 0.48 and 0.46 per electron mass.
The conduction bottom lies at k = (0.400, 0.500, 0.000) in the calculated cell's axes, and is, by the weights at the k-mesh's own edge, 44% Hg s, 36% I p, 9% Hg d, 3% I s and 3% I d. Its inverse masses along x, y and z are 0.69, 0.36 and -0.07 per electron mass.
The relaxation and the bands in r²SCAN+rVV10 took 2987 s on 60 CPU cores (Intel(R) Xeon(R) Processor).
In our DFT code, on that code's own k-mesh, r²SCAN without rVV10 gives a gap of 1.80 eV and the hybrid with 21.0% exact exchange 2.89 eV. That share is 1/ε∞, with ε∞ = 4.75 from r²SCAN's linear response for F1-1, since this one's own ε∞ wasn't calculated. Adding the shift gives 2.93 eV.
